# The electronic structure of TiMn2Se4O2, state by state

The nominal charges in TiMn2Se4O2 are Ti +4, Mn +4, Se -2 and O -2. A search with a learned interatomic potential found its low states, of which a few were chosen to stand for the rest. The states were relaxed in DFT (VASP 6.6.1, r²SCAN+rVV10, PAW, a cutoff of 600 eV, no spin-orbit coupling and no U), keeping their symmetry. They were picked by the potential's energies, as the lowest states of the close polymorphs and of some unlike ones, with samples of the orderings, so some low states are left out. The relaxations used a coarser k-mesh than the final energies and bands. Spins started parallel, so other magnetic orders weren't tried here. A structure is given by its space group, its conventional cell in Å and degrees, and one atom of each site, with its Wyckoff position and fractional coordinates. Wave vectors and meshes refer to the primitive cell that was calculated, which isn't always the one printed. An atom's neighbours are those within 1.2 times the distance of its nearest, with each distance scaled by the two atoms' covalent radii, and any within the sum of those radii.

F1-1, one ordering of polymorph F1, has 18 atoms in the cell that was calculated.
Its relaxation, from the learned potential's structure, with the volume in Å³/atom, the pressure in GPa, the largest force in eV/Å and the energy in meV/atom above the last step's:
18.990 +0.31 0.252 +1.24
19.372 -0.69 0.249 +2.38
19.014 +0.20 0.051 +0.22
19.021 +0.08 0.043 +0.09
19.023 +0.12 0.007 0.00
Relaxed:
P21; a 7.146, b 5.194, c 9.410, α 90.0, β 101.4, γ 90.0
Ti 2a 0.913 0.547 0.593
Mn 2a 0.508 0.414 0.388
Mn 2a 0.750 0.534 0.001
Se 2a 0.062 0.329 0.158
Se 2a 0.429 0.710 0.848
Se 2a 0.253 0.705 0.228
Se 2a 0.225 0.354 0.780
O 2a 0.340 0.141 0.459
O 2a 0.070 0.782 0.530
Ti has 5 Se/O at 1.82–2.74 Å; Mn has 4 or 6 Se/O at 2.01–2.75 Å; Se–Se contacts of 2.36–2.40 Å.
By those neighbours, the Ti polyhedra share corners with one another and form chains; the Mn polyhedra share corners with one another and form a three-dimensional network. All the bonds between cations and anions together form a three-dimensional network.

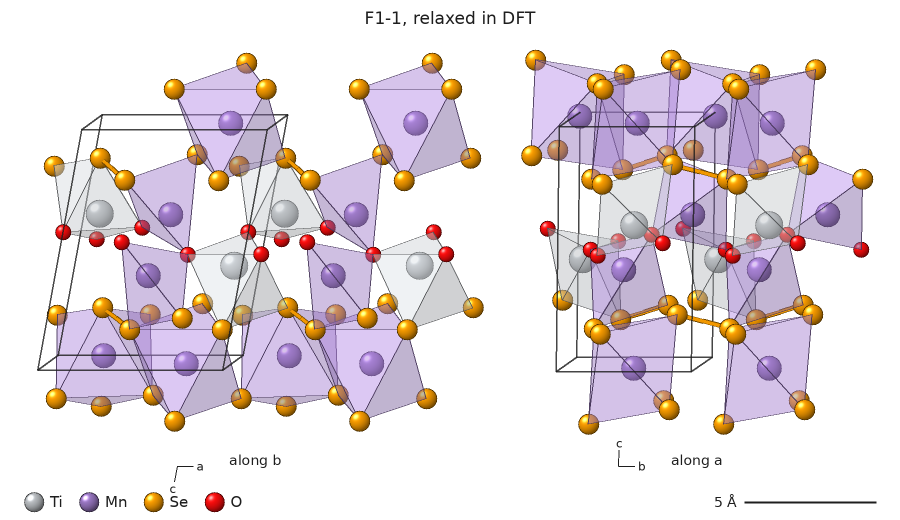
F1-1, relaxed in DFT, seen along b (left) and along a (right), with its conventional cell outlined. Polyhedra are drawn round Ti and Mn.

Volume 19.02 Å³/atom. Energy +32.5 meV/atom above DFT's lowest, where the learned potential had 0.0 above its own lowest of these.
On the final k-mesh, 5×4×3, the largest force is 0.021 eV/Å.
The gap is 0.38 eV, and the smallest direct one 0.61 eV.
The valence top lies at 0.5 of the way from D to B in the up spin, and is, by the weights at the k-mesh's own edge, 54% Se p, 36% Mn d and 6% Ti d. Its inverse masses along x, y and z are 1.60, 0.60 and 0.15 per electron mass.
The conduction bottom lies at A in the down spin, and is, by the weights at the k-mesh's own edge, 33% Se p, 31% Ti d, 24% Mn d, 5% Se s and 4% Se d. Its inverse masses along x, y and z are 0.93, 1.65 and 0.37 per electron mass.
The net moment's size is 20.00 μB for the 18 atoms, with O 0.01 to 0.07, Ti 0.13, Mn 4.24 to 4.29 and Se 0.06 in the atoms' spheres.
The relaxation and the bands in r²SCAN+rVV10 took 7360 s on 16 CPU cores (Intel(R) Xeon(R) Processor).
The bands nearest the valence top, in eV from it, for the up spin:
Γ: -1.86 -1.82 -1.44 -1.44 -1.40 -0.46 -0.28 -0.06 0.74 1.09 1.33 1.68 1.74 1.80 2.09 2.20
Z: -1.47 -1.47 -1.03 -1.03 -0.51 -0.51 -0.25 -0.25 0.83 0.83 1.12 1.13 1.56 1.56 1.87 1.88
D: -1.47 -1.47 -1.09 -1.09 -0.58 -0.58 -0.30 -0.30 0.86 0.86 1.08 1.08 1.65 1.65 1.96 1.97
B: -1.83 -1.80 -1.51 -1.38 -1.16 -0.54 -0.36 -0.03 0.57 1.07 1.31 1.42 1.73 2.01 2.08 2.17
A: -1.91 -1.58 -1.48 -1.42 -1.00 -0.99 -0.57 -0.34 0.58 0.92 1.06 1.37 1.37 1.74 1.88 2.04
E: -1.68 -1.68 -1.37 -1.37 -1.12 -1.12 -0.01 -0.01 1.06 1.07 1.38 1.38 1.84 1.85 2.02 2.03
C_2: -1.68 -1.68 -1.38 -1.38 -1.06 -1.06 -0.11 -0.11 1.08 1.08 1.40 1.40 1.68 1.68 2.09 2.09
Y_2: -2.01 -1.65 -1.54 -1.39 -1.01 -0.82 -0.40 -0.26 0.67 0.74 1.05 1.36 1.47 1.76 1.79 1.90
0.5 of the way from Γ to Z: -1.77 -1.52 -1.37 -1.02 -0.90 -0.59 -0.45 -0.01 0.82 0.97 1.25 1.45 1.53 1.71 1.77 1.96
0.5 of the way from Z to D: -1.46 -1.46 -1.08 -1.08 -0.55 -0.55 -0.28 -0.28 0.85 0.85 1.10 1.10 1.60 1.60 1.92 1.92
0.5 of the way from D to B: -1.62 -1.62 -1.46 -1.09 -0.97 -0.69 -0.45 0.02 0.84 0.97 1.26 1.40 1.53 1.83 1.84 2.03
0.5 of the way from B to Γ: -1.81 -1.67 -1.56 -1.40 -1.25 -0.54 -0.28 -0.06 0.66 1.08 1.33 1.50 1.74 1.92 2.10 2.22
0.5 of the way from Γ to A: -1.86 -1.58 -1.53 -1.47 -1.20 -0.61 -0.39 -0.31 0.64 0.98 1.30 1.47 1.60 1.80 1.93 2.10
0.5 of the way from A to E: -1.95 -1.81 -1.59 -1.42 -1.06 -0.87 -0.46 -0.46 0.92 1.08 1.25 1.65 1.68 1.75 1.96 1.98
0.5 of the way from E to Z: -1.65 -1.65 -1.21 -1.21 -0.88 -0.88 -0.09 -0.09 0.99 0.99 1.27 1.27 1.66 1.67 2.02 2.03
0.5 of the way from Z to C_2: -1.65 -1.65 -1.18 -1.18 -0.85 -0.85 -0.15 -0.15 0.97 0.97 1.33 1.33 1.59 1.59 1.99 2.00
0.5 of the way from C_2 to Y_2: -1.93 -1.58 -1.47 -1.40 -1.02 -0.89 -0.56 -0.43 0.93 1.08 1.22 1.57 1.62 1.77 1.84 2.06
0.5 of the way from Y_2 to Γ: -1.89 -1.75 -1.52 -1.38 -1.21 -0.64 -0.29 -0.23 0.69 0.93 1.21 1.42 1.67 1.80 1.92 2.06
The bands nearest the valence top, in eV from it, for the down spin:
Γ: -3.02 -2.70 -2.48 -2.32 -2.04 -1.98 -1.59 -1.51 0.74 0.85 1.00 1.05 1.38 1.44 1.45 1.54
Z: -2.37 -2.37 -2.09 -2.09 -1.68 -1.68 -1.03 -1.03 0.62 0.62 0.90 0.90 1.30 1.30 1.68 1.68
D: -2.36 -2.36 -2.13 -2.13 -1.67 -1.67 -1.05 -1.05 0.60 0.60 0.91 0.91 1.28 1.28 1.70 1.70
B: -2.90 -2.73 -2.42 -2.37 -2.14 -1.80 -1.64 -1.59 0.74 0.75 0.99 1.19 1.24 1.36 1.45 1.68
A: -3.10 -2.88 -2.78 -2.61 -2.12 -2.00 -1.50 -1.50 0.41 0.57 0.78 0.82 0.97 1.30 1.33 1.61
E: -2.76 -2.76 -2.05 -2.05 -1.81 -1.81 -1.18 -1.18 0.74 0.74 1.06 1.06 1.45 1.45 1.67 1.67
C_2: -2.92 -2.92 -2.01 -2.01 -1.80 -1.80 -1.15 -1.15 0.74 0.74 1.15 1.15 1.48 1.48 1.64 1.64
Y_2: -3.23 -3.02 -2.72 -2.52 -2.11 -1.88 -1.62 -1.46 0.46 0.58 0.69 0.77 0.97 1.27 1.38 1.52
0.5 of the way from Γ to Z: -2.62 -2.59 -2.36 -2.12 -1.88 -1.76 -1.33 -1.20 0.71 0.78 0.96 1.10 1.23 1.40 1.51 1.54
0.5 of the way from Z to D: -2.37 -2.37 -2.11 -2.11 -1.67 -1.67 -1.04 -1.04 0.61 0.61 0.91 0.91 1.29 1.29 1.69 1.69
0.5 of the way from D to B: -2.62 -2.57 -2.25 -2.20 -1.95 -1.71 -1.34 -1.33 0.74 0.75 1.04 1.06 1.23 1.40 1.42 1.52
0.5 of the way from B to Γ: -2.97 -2.67 -2.50 -2.32 -2.12 -1.87 -1.63 -1.53 0.74 0.79 1.01 1.10 1.28 1.39 1.47 1.66
0.5 of the way from Γ to A: -3.01 -2.84 -2.70 -2.41 -2.13 -1.87 -1.69 -1.52 0.63 0.73 0.79 1.04 1.25 1.30 1.39 1.55
0.5 of the way from A to E: -2.68 -2.62 -2.54 -2.51 -2.18 -2.09 -1.57 -1.56 0.79 0.80 0.90 1.03 1.13 1.24 1.43 1.62
0.5 of the way from E to Z: -2.59 -2.59 -2.10 -2.10 -1.71 -1.71 -1.14 -1.14 0.67 0.67 1.17 1.17 1.25 1.25 1.65 1.65
0.5 of the way from Z to C_2: -2.66 -2.66 -2.06 -2.06 -1.72 -1.72 -1.13 -1.13 0.69 0.69 1.08 1.08 1.34 1.34 1.66 1.66
0.5 of the way from C_2 to Y_2: -2.80 -2.67 -2.55 -2.39 -2.14 -2.09 -1.61 -1.45 0.71 0.84 0.88 1.01 1.21 1.27 1.38 1.62
0.5 of the way from Y_2 to Γ: -3.02 -2.82 -2.68 -2.38 -2.10 -1.97 -1.64 -1.47 0.64 0.70 0.81 0.95 1.22 1.32 1.42 1.54
The density of states per eV and atom, smeared by 0.1 eV, against the energy in eV from the valence top. An orbital's share counts only what lies in the atoms' spheres. Energies with no states are left out. Columns: total, O p, Ti d, Mn d, Se p, up, down.
-6.8: 0.14 0.04 0.01 0.01 0.01 0.14 0.00
-6.6: 0.31 0.10 0.02 0.02 0.04 0.31 0.00
-6.4: 0.70 0.23 0.05 0.05 0.09 0.56 0.14
-6.2: 1.27 0.45 0.12 0.07 0.17 0.70 0.57
-6.0: 1.13 0.40 0.11 0.05 0.16 0.57 0.57
-5.8: 0.84 0.23 0.05 0.04 0.17 0.37 0.46
-5.6: 0.90 0.28 0.05 0.05 0.16 0.35 0.54
-5.4: 0.90 0.24 0.04 0.07 0.18 0.43 0.47
-5.2: 0.71 0.16 0.02 0.08 0.15 0.41 0.30
-5.0: 0.68 0.15 0.02 0.09 0.14 0.43 0.25
-4.8: 0.83 0.18 0.02 0.13 0.17 0.50 0.33
-4.6: 0.99 0.22 0.03 0.17 0.19 0.59 0.40
-4.4: 0.85 0.20 0.02 0.15 0.16 0.49 0.36
-4.2: 0.79 0.18 0.02 0.15 0.15 0.45 0.34
-4.0: 0.86 0.16 0.02 0.19 0.18 0.47 0.39
-3.8: 0.93 0.13 0.01 0.28 0.20 0.55 0.38
-3.6: 1.33 0.13 0.02 0.59 0.23 0.88 0.45
-3.4: 1.35 0.10 0.01 0.68 0.22 0.96 0.39
-3.2: 0.91 0.06 0.01 0.42 0.17 0.66 0.25
-3.0: 0.73 0.05 0.01 0.32 0.15 0.57 0.16
-2.8: 0.58 0.04 0.01 0.17 0.16 0.35 0.23
-2.6: 0.69 0.04 0.01 0.17 0.21 0.39 0.29
-2.4: 0.59 0.04 0.01 0.15 0.18 0.34 0.25
-2.2: 0.62 0.05 0.02 0.15 0.19 0.34 0.28
-2.0: 0.60 0.05 0.02 0.15 0.18 0.34 0.26
-1.8: 0.61 0.05 0.01 0.16 0.18 0.37 0.24
-1.6: 0.51 0.04 0.01 0.12 0.16 0.31 0.21
-1.4: 0.49 0.03 0.01 0.11 0.16 0.30 0.19
-1.2: 0.37 0.02 0.01 0.07 0.15 0.24 0.14
-1.0: 0.30 0.01 0.01 0.07 0.11 0.25 0.05
-0.8: 0.14 0.01 0.00 0.04 0.05 0.14 0.00
-0.6: 0.20 0.01 0.01 0.05 0.07 0.20 0.00
-0.4: 0.22 0.01 0.01 0.06 0.08 0.22 0.00
-0.2: 0.17 0.00 0.01 0.04 0.06 0.17 0.00
0.0: 0.10 0.00 0.01 0.03 0.04 0.10 0.00
0.2: 0.01 0.00 0.00 0.00 0.00 0.01 0.00
0.4: 0.04 0.00 0.01 0.01 0.01 0.00 0.04
0.6: 0.30 0.00 0.10 0.04 0.05 0.06 0.24
0.8: 0.58 0.01 0.21 0.07 0.09 0.20 0.38
1.0: 0.68 0.02 0.24 0.08 0.12 0.30 0.38
1.2: 0.64 0.02 0.24 0.09 0.09 0.25 0.40
1.4: 0.70 0.03 0.24 0.12 0.10 0.28 0.42
1.6: 0.78 0.03 0.23 0.19 0.10 0.33 0.45
1.8: 0.97 0.03 0.25 0.29 0.11 0.39 0.58
2.0: 1.12 0.04 0.24 0.42 0.13 0.37 0.75
2.2: 1.07 0.04 0.26 0.40 0.11 0.36 0.72
2.4: 0.83 0.04 0.19 0.34 0.07 0.21 0.63
2.6: 0.85 0.03 0.17 0.41 0.05 0.11 0.74
2.8: 0.92 0.03 0.19 0.42 0.07 0.20 0.72
3.0: 0.90 0.03 0.19 0.38 0.08 0.22 0.68
3.2: 0.76 0.03 0.13 0.33 0.08 0.15 0.60

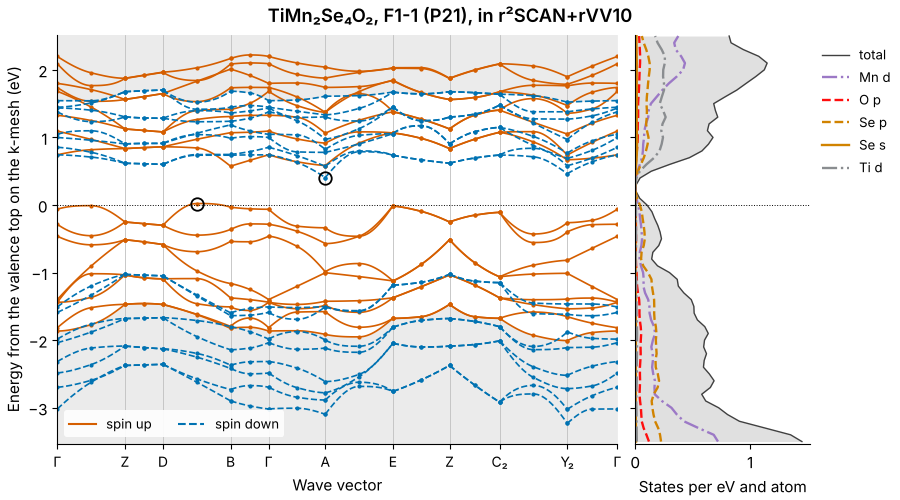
Bands and density of states of F1-1, in its cell of 18 atoms. The gap is 0.38 eV and indirect. The valence top lies between D and B with most weight on Se p, and the conduction bottom at A with most on Se p. Dots are calculated levels and lines join them in order of energy; only 16 bands round the valence top were kept for each spin, and any others lie in the grey areas. Rings mark the band edges.

F1-SQS, a special quasirandom structure of polymorph F1, has 36 atoms in the cell that was calculated.
Relaxed:
P-1; a 8.625, b 8.658, c 10.515, α 67.6, β 67.9, γ 73.2
Ti 2i 0.837 0.249 0.591
Ti 1c 0.000 0.500 0.000
Ti 1a 0.000 0.000 0.000
Mn 2i 0.641 0.275 0.414
Mn 2i 0.231 0.320 0.608
Mn 1d 0.500 0.000 0.000
Mn 1e 0.500 0.500 0.000
Mn 2i 0.735 0.854 0.595
Se 2i 0.001 0.322 0.856
Se 2i 0.757 0.429 0.773
Se 2i 0.825 0.005 0.854
Se 2i 0.680 0.492 0.156
Se 2i 0.437 0.254 0.778
Se 2i 0.086 0.254 0.205
Se 2i 0.504 0.826 0.848
Se 2i 0.246 0.927 0.787
O 2i 0.062 0.242 0.547
O 2i 0.752 0.428 0.461
O 2i 0.769 0.094 0.549
O 2i 0.588 0.767 0.539
Ti has 5 or 6 Se/O at 1.81–2.76 Å; Mn has 5 or 6 Se/O at 1.94–2.95 Å; Se–Se contacts of 2.38–2.39 Å.
By those neighbours, the Ti polyhedra share corners with one another and form chains; the Mn polyhedra share corners and edges with one another and form sheets. All the bonds between cations and anions together form a three-dimensional network.
Volume 18.41 Å³/atom. Energy +151.2 meV/atom above DFT's lowest, where the learned potential had +129.8 above its own lowest of these.
On the final k-mesh, 4×4×4, the largest force is 0.039 eV/Å.
It is a metal, with 0.215 states per eV and atom at the Fermi level (0.205 up and 0.011 down), whose weight in the atoms' spheres is 46% Mn d, 24% Se p, 17% O p and 8% Ti d.
The net moment's size is 36.00 μB for the 36 atoms, with O 0.05 to 0.11, Ti -0.51 to 0.16 and Mn 4.08 to 4.19 in the atoms' spheres.
The relaxation and the bands in r²SCAN+rVV10 took 41887 s on 16 CPU cores (AMD EPYC), not counting earlier runs of it.

F2-1, one ordering of polymorph F2, has 54 atoms in the cell that was calculated.
Relaxed:
P21; a 7.025, b 5.183, c 27.281, α 90.0, β 93.4, γ 90.0
Ti 2a 0.384 0.476 0.968
Ti 2a 0.705 0.493 0.306
Ti 2a 0.962 0.993 0.366
Mn 2a 0.052 0.608 0.038
Mn 2a 0.079 0.507 0.830
Mn 2a 0.196 0.480 0.322
Mn 2a 0.415 0.487 0.172
Mn 2a 0.258 0.001 0.498
Mn 2a 0.471 0.980 0.349
Se 2a 0.673 0.698 0.116
Se 2a 0.814 0.312 0.881
Se 2a 0.847 0.323 0.094
Se 2a 0.629 0.670 0.903
Se 2a 0.006 0.692 0.444
Se 2a 0.159 0.293 0.229
Se 2a 0.200 0.327 0.424
Se 2a 0.509 0.792 0.442
Se 2a 0.945 0.646 0.237
Se 2a 0.659 0.186 0.227
Se 2a 0.722 0.147 0.434
Se 2a 0.468 0.819 0.247
O 2a 0.854 0.876 0.014
O 2a 0.567 0.249 0.991
O 2a 0.182 0.862 0.344
O 2a 0.485 0.361 0.327
O 2a 0.749 0.811 0.340
O 2a 0.919 0.311 0.332
Ti has 5 Se/O at 1.81–2.72 Å (uncounted ones from 2.81); Mn has 4 or 6 Se/O at 2.01–2.96 Å (uncounted ones from 2.93); Se–Se contacts of 2.36–2.41 Å.
By those neighbours, the Ti polyhedra share corners with one another and form chains; the Mn polyhedra share corners with one another and form a three-dimensional network. All the bonds between cations and anions together form a three-dimensional network.
Volume 18.36 Å³/atom. Energy +35.3 meV/atom above DFT's lowest, where the learned potential had +1.3 above its own lowest of these.
On the final k-mesh, 5×4×1, the largest force is 0.057 eV/Å.
The gap is 0.35 eV, and the smallest direct one 0.59 eV.
The valence top lies at k = (0.200, 0.000, 0.000) in the calculated cell's axes in the up spin, and is, by the weights at the k-mesh's own edge, 53% Se p, 33% Mn d and 10% Ti d. Its inverse masses along x, y and z are 1.58, 0.14 and -0.76 per electron mass.
The conduction bottom lies at k = (0.000, 0.500, 0.000) in the calculated cell's axes in the down spin, and is, by the weights at the k-mesh's own edge, 33% Ti d, 33% Se p, 23% Mn d, 5% Se s and 4% Se d. Its inverse masses along x, y and z are 1.18, 2.05 and 0.41 per electron mass.
The net moment's size is 60.00 μB for the 54 atoms, with O 0.02 to 0.06, Ti 0.13 to 0.17, Mn 4.23 to 4.33 and Se 0.04 to 0.08 in the atoms' spheres.
The relaxation and the bands in r²SCAN+rVV10 took 19748 s on 16 CPU cores (AMD EPYC).

F2-3, an ordering of polymorph F2, has 54 atoms in the cell that was calculated.
Relaxed:
P1; a 5.184, b 6.969, c 27.301, α 87.3, β 89.9, γ 89.7
Ti 0.911 0.393 0.033
Ti 0.101 0.108 0.967
Ti 0.505 0.286 0.305
Ti 0.005 0.032 0.365
Ti 0.502 0.969 0.634
Ti 0.003 0.715 0.695
Mn 0.409 0.601 0.965
Mn 0.604 0.899 0.035
Mn 0.517 0.934 0.832
Mn 0.026 0.060 0.171
Mn 0.494 0.795 0.322
Mn 0.496 0.572 0.170
Mn 0.009 0.743 0.498
Mn 0.991 0.521 0.349
Mn 0.490 0.479 0.651
Mn 0.509 0.259 0.502
Mn 0.986 0.431 0.828
Mn 0.990 0.204 0.679
Se 0.703 0.300 0.118
Se 0.315 0.204 0.882
Se 0.338 0.119 0.097
Se 0.825 0.799 0.117
Se 0.684 0.379 0.905
Se 0.190 0.696 0.883
Se 0.174 0.605 0.092
Se 0.845 0.894 0.907
Se 0.701 0.993 0.444
Se 0.305 0.825 0.229
Se 0.338 0.797 0.424
Se 0.799 0.490 0.442
Se 0.659 0.040 0.237
Se 0.197 0.330 0.226
Se 0.157 0.276 0.433
Se 0.826 0.521 0.246
Se 0.688 0.674 0.773
Se 0.298 0.512 0.558
Se 0.324 0.479 0.753
Se 0.792 0.171 0.771
Se 0.656 0.723 0.566
Se 0.200 0.008 0.555
Se 0.154 0.962 0.762
Se 0.834 0.205 0.575
O 0.832 0.132 0.013
O 0.313 0.917 0.985
O 0.183 0.367 0.987
O 0.701 0.586 0.014
O 0.874 0.810 0.344
O 0.371 0.507 0.327
O 0.822 0.245 0.339
O 0.322 0.073 0.331
O 0.870 0.493 0.674
O 0.369 0.191 0.655
O 0.320 0.757 0.661
O 0.819 0.928 0.668
Ti has 5 or 6 Se/O at 1.78–2.79 Å (uncounted ones from 2.83); Mn has 5 or 6 Se/O at 2.03–2.94 Å; Ti–Ti contacts of 2.90 Å; Se–Se contacts of 2.37–2.41 Å.
By those neighbours, the Ti polyhedra share corners and edges with one another and form isolated groups and chains; the Mn polyhedra share corners and edges with one another and form a three-dimensional network. All the bonds between cations and anions together form a three-dimensional network.
Volume 18.25 Å³/atom. Energy +38.4 meV/atom above DFT's lowest, where the learned potential had +4.4 above its own lowest of these.
On the final k-mesh, 5×4×1, the largest force is 0.062 eV/Å.
The gap is 0.30 eV, and the smallest direct one 0.51 eV.
The valence top lies at k = (0.400, 0.000, 0.000) in the calculated cell's axes in the up spin, and is, by the weights at the k-mesh's own edge, 59% Se p, 30% Mn d and 5% Ti d. Its inverse masses along x, y and z are 0.46, -0.27 and 0.00 per electron mass.
The conduction bottom lies at k = (0.000, 0.500, 0.000) in the calculated cell's axes in the down spin, and is, by the weights at the k-mesh's own edge, 33% Ti d, 33% Se p, 22% Mn d, 5% Se s and 4% Se d. Its inverse masses along x, y and z are 2.00, 0.74 and -0.01 per electron mass.
The net moment's size is 60.00 μB for the 54 atoms, with O 0.02 to 0.06, Ti 0.17 to 0.20, Mn 4.21 to 4.32 and Se 0.04 to 0.08 in the atoms' spheres.
The relaxation and the bands in r²SCAN+rVV10 took 35638 s on 16 CPU cores (Intel(R) Xeon(R) Processor).

F2-7, an ordering of polymorph F2, has 54 atoms in the cell that was calculated.
Relaxed:
P1; a 5.192, b 7.026, c 27.214, α 93.4, β 90.4, γ 90.2
Ti 0.517 0.385 0.967
Ti 0.021 0.617 0.033
Ti 0.509 0.709 0.306
Ti 0.012 0.966 0.366
Ti 0.528 0.511 0.648
Ti 0.021 0.281 0.695
Mn 0.385 0.056 0.038
Mn 0.480 0.076 0.830
Mn 0.989 0.924 0.170
Mn 0.883 0.949 0.963
Mn 0.522 0.200 0.322
Mn 0.514 0.418 0.172
Mn 0.015 0.260 0.498
Mn 0.024 0.474 0.349
Mn 0.520 0.022 0.632
Mn 0.513 0.753 0.503
Mn 0.997 0.587 0.828
Mn 0.035 0.792 0.674
Se 0.298 0.676 0.117
Se 0.676 0.815 0.882
Se 0.672 0.849 0.093
Se 0.184 0.190 0.119
Se 0.317 0.632 0.904
Se 0.791 0.325 0.883
Se 0.825 0.372 0.096
Se 0.166 0.153 0.907
Se 0.320 0.011 0.445
Se 0.709 0.162 0.229
Se 0.683 0.205 0.425
Se 0.220 0.513 0.442
Se 0.354 0.950 0.238
Se 0.815 0.663 0.227
Se 0.863 0.723 0.434
Se 0.181 0.472 0.247
Se 0.302 0.344 0.776
Se 0.727 0.496 0.557
Se 0.657 0.541 0.755
Se 0.183 0.841 0.770
Se 0.355 0.297 0.569
Se 0.824 0.000 0.556
Se 0.828 0.053 0.759
Se 0.161 0.781 0.572
O 0.116 0.856 0.015
O 0.615 0.148 0.986
O 0.749 0.567 0.990
O 0.249 0.436 0.010
O 0.143 0.185 0.345
O 0.641 0.489 0.327
O 0.193 0.753 0.340
O 0.693 0.923 0.332
O 0.189 0.507 0.673
O 0.652 0.755 0.655
O 0.708 0.286 0.660
O 0.181 0.074 0.670
Ti has 5 or 6 Se/O at 1.78–2.80 Å (uncounted ones from 2.84); Mn has 4 or 6 Se/O at 2.01–3.06 Å (uncounted ones from 2.91); Se–Se contacts of 2.36–2.42 Å.
By those neighbours, the Ti polyhedra share corners with one another and form chains; the Mn polyhedra share corners and edges with one another and form a three-dimensional network. All the bonds between cations and anions together form a three-dimensional network.
Volume 18.35 Å³/atom. Energy +40.4 meV/atom above DFT's lowest, where the learned potential had +8.1 above its own lowest of these.
On the final k-mesh, 5×4×1, the largest force is 0.052 eV/Å.
The gap is 0.18 eV, and the smallest direct one 0.42 eV.
The valence top lies at k = (0.400, 0.250, 0.000) in the calculated cell's axes in the up spin, and is, by the weights at the k-mesh's own edge, 55% Se p, 30% Mn d, 9% Ti d and 4% O p. Its inverse masses along x, y and z are 2.07, 0.80 and 0.00 per electron mass.
The conduction bottom lies at k = (0.000, 0.500, 0.000) in the calculated cell's axes in the down spin, and is, by the weights at the k-mesh's own edge, 33% Se p, 33% Ti d, 21% Mn d, 5% Se s and 4% Se d. Its inverse masses along x, y and z are 1.97, 1.06 and 0.17 per electron mass.
The net moment's size is 60.00 μB for the 54 atoms, with O 0.02 to 0.06, Ti 0.13 to 0.21, Mn 4.22 to 4.33 and Se 0.03 to 0.08 in the atoms' spheres.
The relaxation and the bands in r²SCAN+rVV10 took 25354 s on 16 CPU cores (AMD EPYC).

S10, an ordered state, has 36 atoms in the cell that was calculated.
Its relaxation, from the learned potential's structure, with the volume in Å³/atom, the pressure in GPa, the largest force in eV/Å and the energy in meV/atom above the last step's:
19.020 +0.14 0.301 +2.36
19.403 -0.80 0.288 +3.62
18.945 +0.19 0.122 +0.40
18.955 +0.12 0.105 +0.25
18.974 +0.05 0.041 +0.02
18.968 +0.08 0.023 0.00
Relaxed:
P1; a 6.898, b 9.690, c 10.679, α 80.4, β 88.2, γ 76.0
Ti 0.498 0.541 0.135
Ti 0.627 0.588 0.373
Ti 0.501 0.552 0.636
Ti 0.632 0.592 0.877
Mn 0.689 0.863 0.030
Mn 0.116 0.702 0.347
Mn 0.013 0.377 0.226
Mn 0.428 0.276 0.480
Mn 0.691 0.866 0.529
Mn 0.123 0.762 0.803
Mn 0.028 0.436 0.693
Mn 0.434 0.272 0.980
Se 0.103 0.659 0.044
Se 0.806 0.106 0.003
Se 0.756 0.823 0.279
Se 0.391 0.297 0.228
Se 0.905 0.130 0.293
Se 0.315 0.024 0.031
Se 0.237 0.970 0.330
Se 0.030 0.452 0.441
Se 0.098 0.687 0.591
Se 0.802 0.110 0.505
Se 0.747 0.838 0.786
Se 0.394 0.309 0.730
Se 0.918 0.160 0.795
Se 0.315 0.024 0.526
Se 0.247 0.998 0.821
Se 0.028 0.455 0.974
O 0.581 0.687 0.025
O 0.537 0.454 0.489
O 0.726 0.483 0.234
O 0.393 0.644 0.274
O 0.586 0.689 0.519
O 0.549 0.447 0.986
O 0.735 0.497 0.734
O 0.405 0.656 0.781
Ti has 5 or 6 Se/O at 1.83–2.79 Å (uncounted ones from 2.82); Mn has 5 or 6 Se/O at 1.99–3.05 Å; Ti–Ti contacts of 2.86–2.91 Å; Se–Se contacts of 2.35–2.44 Å.
By those neighbours, the Ti polyhedra share edges with one another and form chains; the Mn polyhedra share corners and edges with one another and form sheets. All the bonds between cations and anions together form a three-dimensional network.

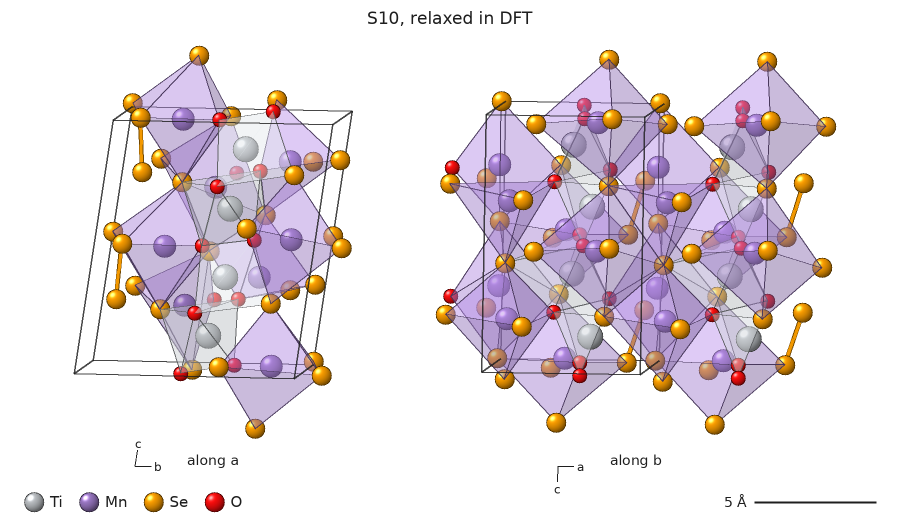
S10, relaxed in DFT, seen along a (left) and along b (right), with its conventional cell outlined. Polyhedra are drawn round Ti and Mn.

Volume 18.97 Å³/atom. Energy +13.7 meV/atom above DFT's lowest, where the learned potential had +7.5 above its own lowest of these.
On the final k-mesh, 5×4×3, the largest force is 0.054 eV/Å.
It is a metal, with 0.179 states per eV and atom at the Fermi level (0.179 up and 0.000 down), whose weight in the atoms' spheres is 49% Se p, 37% Mn d, 6% Ti d and 4% O p.
The net moment's size is 38.00 μB for the 36 atoms, with Ti 0.14 to 0.16, Mn 4.07 to 4.24 and Se -0.05 to 0.05 in the atoms' spheres.
The relaxation and the bands in r²SCAN+rVV10 took 22302 s on 16 CPU cores (AMD EPYC).
The density of states per eV and atom, smeared by 0.1 eV, against the energy in eV from the Fermi level. An orbital's share counts only what lies in the atoms' spheres. Energies with no states are left out. Columns: total, O p, Ti d, Mn d, Se p, up, down.
-7.4: 0.11 0.05 0.01 0.01 0.00 0.11 0.00
-7.2: 0.27 0.13 0.02 0.01 0.01 0.22 0.04
-7.0: 0.38 0.19 0.04 0.01 0.01 0.15 0.23
-6.8: 0.23 0.11 0.02 0.01 0.01 0.08 0.15
-6.6: 0.29 0.13 0.03 0.01 0.01 0.17 0.12
-6.4: 0.51 0.20 0.04 0.03 0.05 0.41 0.10
-6.2: 0.88 0.33 0.07 0.04 0.12 0.51 0.37
-6.0: 0.95 0.34 0.07 0.04 0.13 0.45 0.50
-5.8: 0.81 0.28 0.05 0.04 0.12 0.39 0.42
-5.6: 0.75 0.24 0.04 0.05 0.12 0.35 0.40
-5.4: 0.74 0.20 0.03 0.07 0.14 0.44 0.29
-5.2: 0.71 0.16 0.02 0.08 0.16 0.45 0.26
-5.0: 0.77 0.19 0.03 0.08 0.17 0.38 0.39
-4.8: 0.72 0.17 0.02 0.09 0.15 0.36 0.37
-4.6: 0.69 0.16 0.02 0.11 0.14 0.38 0.32
-4.4: 0.69 0.13 0.01 0.16 0.14 0.45 0.25
-4.2: 0.78 0.13 0.01 0.20 0.16 0.50 0.28
-4.0: 0.83 0.13 0.01 0.23 0.17 0.53 0.30
-3.8: 0.85 0.12 0.01 0.28 0.16 0.56 0.29
-3.6: 0.97 0.12 0.01 0.39 0.15 0.65 0.31
-3.4: 1.13 0.08 0.02 0.56 0.17 0.85 0.28
-3.2: 1.15 0.07 0.02 0.61 0.16 0.89 0.26
-3.0: 0.97 0.07 0.02 0.44 0.17 0.69 0.28
-2.8: 0.84 0.07 0.01 0.30 0.19 0.56 0.29
-2.6: 0.76 0.06 0.01 0.21 0.21 0.43 0.34
-2.4: 0.64 0.04 0.01 0.13 0.21 0.30 0.34
-2.2: 0.70 0.04 0.01 0.12 0.25 0.33 0.37
-2.0: 0.68 0.03 0.01 0.12 0.25 0.36 0.32
-1.8: 0.64 0.03 0.01 0.10 0.24 0.34 0.29
-1.6: 0.59 0.03 0.01 0.08 0.23 0.26 0.32
-1.4: 0.52 0.02 0.01 0.08 0.21 0.25 0.26
-1.2: 0.42 0.01 0.01 0.08 0.17 0.25 0.17
-1.0: 0.30 0.01 0.01 0.07 0.11 0.24 0.06
-0.8: 0.27 0.01 0.01 0.06 0.10 0.24 0.04
-0.6: 0.22 0.01 0.01 0.06 0.08 0.21 0.01
-0.4: 0.22 0.01 0.01 0.06 0.08 0.22 0.00
-0.2: 0.23 0.01 0.01 0.06 0.08 0.23 0.00
0.0: 0.19 0.01 0.01 0.05 0.07 0.19 0.00
0.2: 0.11 0.00 0.01 0.03 0.04 0.11 0.00
0.4: 0.10 0.00 0.01 0.02 0.04 0.09 0.01
0.6: 0.19 0.00 0.08 0.01 0.03 0.07 0.12
0.8: 0.42 0.01 0.20 0.03 0.05 0.19 0.23
1.0: 0.52 0.02 0.20 0.06 0.07 0.17 0.35
1.2: 0.71 0.03 0.26 0.10 0.10 0.25 0.46
1.4: 0.89 0.04 0.36 0.12 0.12 0.40 0.49
1.6: 0.95 0.05 0.36 0.16 0.13 0.46 0.49
1.8: 1.03 0.05 0.38 0.26 0.10 0.41 0.62
2.0: 0.99 0.04 0.29 0.35 0.08 0.31 0.68
2.2: 0.89 0.02 0.13 0.45 0.08 0.17 0.72
2.4: 0.93 0.02 0.07 0.55 0.07 0.08 0.85
2.6: 0.88 0.02 0.07 0.54 0.06 0.04 0.84
2.8: 0.81 0.02 0.08 0.45 0.08 0.10 0.70
3.0: 0.67 0.02 0.09 0.32 0.07 0.15 0.52
3.2: 0.53 0.02 0.11 0.21 0.06 0.17 0.36
3.4: 0.55 0.02 0.12 0.21 0.06 0.16 0.38

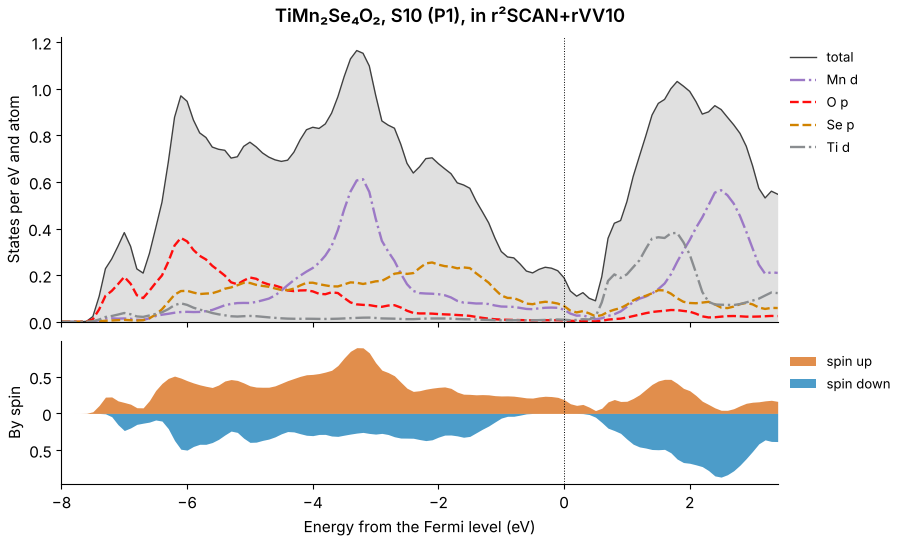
Density of states of S10, smeared by 0.1 eV. It is a metal. No bands along a path were calculated for this cell of 36 atoms.

S11, an ordered state, has 18 atoms in the cell that was calculated.
Its relaxation, from the learned potential's structure, with the volume in Å³/atom, the pressure in GPa, the largest force in eV/Å and the energy in meV/atom above the last step's:
19.414 +0.12 0.454 -2.29
19.804 -0.75 0.445 -0.83
19.292 +0.25 0.163 -5.19
19.294 +0.13 0.112 -5.35
19.309 +0.05 0.034 -5.54
19.302 +0.09 0.032 -5.53
19.301 +0.09 0.012 -5.56
19.301 +0.19 0.162 +0.81
19.688 -0.71 0.164 +1.91
19.367 +0.01 0.075 +0.21
19.347 +0.12 0.054 +0.12
19.345 +0.12 0.017 0.00
Relaxed:
P1; a 5.302, b 6.941, c 9.807, α 76.9, β 82.2, γ 89.7
Ti 0.274 0.508 0.535
Ti 0.760 0.628 0.584
Mn 0.067 0.688 0.858
Mn 0.617 0.128 0.745
Mn 0.465 0.017 0.376
Mn 0.970 0.450 0.259
Se 0.098 0.117 0.650
Se 0.022 0.818 0.100
Se 0.571 0.757 0.813
Se 0.467 0.390 0.303
Se 0.590 0.904 0.133
Se 0.053 0.320 0.015
Se 0.631 0.245 0.985
Se 0.962 0.017 0.452
O 0.055 0.581 0.680
O 0.979 0.554 0.440
O 0.481 0.734 0.481
O 0.554 0.403 0.641
Ti has 5 Se/O at 1.85–2.68 Å; Mn has 4 or 5 Se/O at 2.00–2.84 Å; Ti–Ti contacts of 2.85–2.86 Å; Se–Se contacts of 2.36–2.48 Å.
By those neighbours, the Ti polyhedra share edges with one another and form chains; the Mn polyhedra share corners and edges with one another and form chains. All the bonds between cations and anions together form a three-dimensional network.

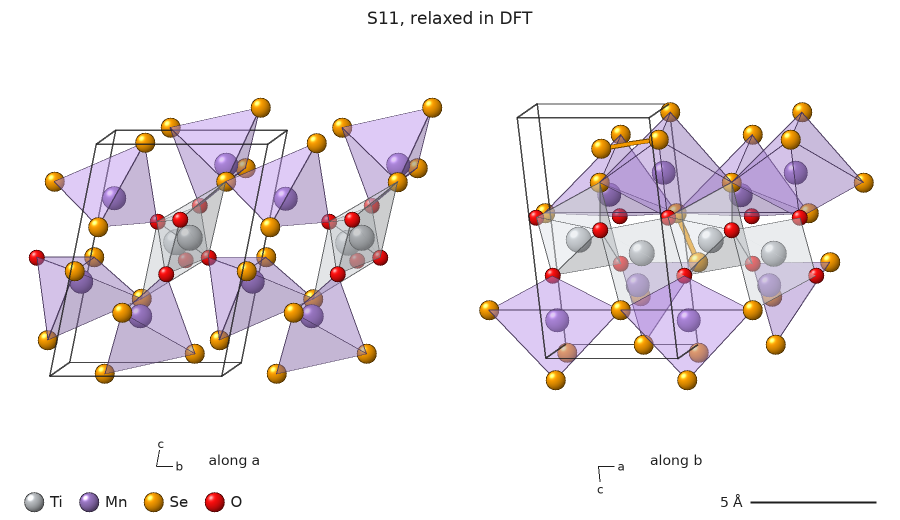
S11, relaxed in DFT, seen along a (left) and along b (right), with its conventional cell outlined. Polyhedra are drawn round Ti and Mn.

Volume 19.34 Å³/atom. Energy +30.4 meV/atom above DFT's lowest, where the learned potential had +7.7 above its own lowest of these.
On the final k-mesh, 5×4×3, the largest force is 0.015 eV/Å.
The gap is 0.19 eV, and the smallest direct one 0.50 eV.
The valence top lies at R_2 in the up spin, and is, by the weights at the k-mesh's own edge, 50% Se p, 38% Mn d, 4% O p and 4% Ti d. Its inverse masses along x, y and z are 0.37, -0.15 and 0.57 per electron mass.
The conduction bottom lies at T_2 in the down spin, and is, by the weights at the k-mesh's own edge, 45% Se p, 25% Mn d, 15% Ti d, 7% Se s and 3% Se d. Its inverse masses along x, y and z are 5.48, 0.22 and 0.10 per electron mass.
The net moment's size is 20.00 μB for the 18 atoms, with Ti 0.14, Mn 4.25 to 4.30 and Se 0.04 to 0.08 in the atoms' spheres.
The relaxation and the bands in r²SCAN+rVV10 took 13723 s on 16 CPU cores (Intel(R) Xeon(R) Processor).
The bands nearest the valence top, in eV from it, for the up spin:
Γ: -1.94 -1.76 -1.73 -1.33 -0.98 -0.84 -0.58 -0.52 0.69 0.95 1.06 1.38 1.61 1.67 1.80 1.96
X: -1.86 -1.61 -1.45 -1.23 -1.14 -1.09 -1.04 -0.52 0.79 1.00 1.05 1.35 1.45 1.64 1.81 1.90
Y: -1.66 -1.34 -1.00 -0.74 -0.55 -0.31 -0.21 -0.15 0.41 0.76 0.95 1.26 1.33 1.47 1.56 1.65
Z: -1.91 -1.71 -1.62 -1.54 -1.04 -0.94 -0.65 -0.61 0.59 0.99 1.17 1.33 1.46 1.68 1.81 2.00
R_2: -1.67 -1.32 -1.03 -0.89 -0.73 -0.43 -0.04 0.02 0.54 0.78 0.82 0.99 1.25 1.38 1.60 1.63
T_2: -1.50 -1.48 -1.12 -0.75 -0.50 -0.29 -0.21 -0.11 0.39 0.81 0.98 1.16 1.38 1.45 1.52 1.59
U_2: -1.78 -1.63 -1.52 -1.38 -1.23 -1.13 -0.77 -0.70 0.79 1.00 1.07 1.22 1.37 1.67 1.81 1.91
V_2: -1.65 -1.47 -1.16 -0.89 -0.58 -0.35 -0.29 -0.06 0.52 0.74 0.88 0.96 1.34 1.42 1.56 1.62
0.5 of the way from Γ to X: -1.92 -1.66 -1.51 -1.29 -1.19 -1.04 -0.81 -0.39 0.73 0.99 1.16 1.29 1.40 1.67 1.80 1.94
0.5 of the way from Y to Γ: -1.69 -1.37 -1.22 -1.09 -0.79 -0.58 -0.44 -0.25 0.66 1.05 1.28 1.31 1.41 1.57 1.65 1.77
0.5 of the way from Γ to Z: -1.91 -1.72 -1.68 -1.41 -1.01 -0.89 -0.62 -0.57 0.63 0.97 1.11 1.36 1.53 1.68 1.81 1.98
0.5 of the way from R_2 to Γ: -1.64 -1.43 -1.23 -1.05 -0.83 -0.63 -0.45 -0.28 0.70 0.95 1.15 1.37 1.42 1.56 1.70 1.88
0.5 of the way from Γ to T_2: -1.54 -1.32 -1.24 -1.13 -0.87 -0.53 -0.42 -0.26 0.69 1.05 1.27 1.31 1.41 1.54 1.63 1.78
0.5 of the way from U_2 to Γ: -1.88 -1.72 -1.49 -1.36 -1.24 -1.04 -0.77 -0.42 0.68 1.01 1.11 1.36 1.40 1.68 1.80 1.93
0.5 of the way from Γ to V_2: -1.61 -1.45 -1.28 -1.20 -0.97 -0.60 -0.45 -0.26 0.64 1.05 1.14 1.29 1.46 1.61 1.69 1.74
The bands nearest the valence top, in eV from it, for the down spin:
Γ: -2.49 -2.33 -2.03 -1.85 -1.72 -1.59 -1.47 -1.42 0.69 1.00 1.01 1.06 1.10 1.31 1.51 1.69
X: -2.58 -2.39 -2.19 -2.11 -1.76 -1.68 -1.53 -1.39 0.68 0.85 0.96 1.28 1.33 1.36 1.50 1.61
Y: -2.44 -2.31 -2.23 -2.06 -1.98 -1.58 -1.27 -0.99 0.23 0.59 0.84 0.95 0.97 1.29 1.39 1.57
Z: -2.39 -2.33 -2.12 -1.95 -1.80 -1.74 -1.61 -1.40 0.62 0.93 1.01 1.13 1.16 1.37 1.45 1.66
R_2: -2.73 -2.38 -2.27 -2.06 -1.99 -1.68 -1.41 -0.99 0.31 0.52 0.69 0.92 1.04 1.18 1.38 1.55
T_2: -2.44 -2.35 -2.23 -2.14 -1.83 -1.62 -1.25 -0.95 0.22 0.48 0.90 0.98 1.04 1.29 1.36 1.43
U_2: -2.53 -2.37 -2.23 -2.17 -1.84 -1.65 -1.58 -1.46 0.71 0.84 0.97 1.14 1.26 1.42 1.56 1.67
V_2: -2.50 -2.44 -2.39 -2.00 -1.92 -1.68 -1.38 -1.02 0.35 0.43 0.77 0.93 1.00 1.23 1.40 1.50
0.5 of the way from Γ to X: -2.46 -2.27 -2.17 -2.06 -1.89 -1.66 -1.47 -1.36 0.70 0.89 1.03 1.11 1.24 1.32 1.54 1.60
0.5 of the way from Y to Γ: -2.54 -2.31 -2.14 -2.05 -1.83 -1.62 -1.49 -1.35 0.56 0.91 0.95 1.07 1.28 1.38 1.53 1.60
0.5 of the way from Γ to Z: -2.43 -2.35 -2.05 -1.93 -1.73 -1.65 -1.56 -1.41 0.65 0.96 1.01 1.09 1.12 1.34 1.49 1.67
0.5 of the way from R_2 to Γ: -2.58 -2.39 -2.14 -2.07 -1.87 -1.68 -1.51 -1.35 0.57 0.78 0.89 1.19 1.31 1.40 1.52 1.60
0.5 of the way from Γ to T_2: -2.48 -2.37 -2.17 -2.07 -1.81 -1.57 -1.47 -1.32 0.54 0.91 0.96 1.10 1.30 1.39 1.52 1.58
0.5 of the way from U_2 to Γ: -2.53 -2.38 -2.12 -2.05 -1.87 -1.65 -1.50 -1.38 0.64 0.93 1.00 1.12 1.25 1.35 1.50 1.64
0.5 of the way from Γ to V_2: -2.53 -2.38 -2.20 -2.05 -1.89 -1.70 -1.56 -1.40 0.59 0.85 1.00 1.18 1.23 1.35 1.54 1.58
The density of states per eV and atom, smeared by 0.1 eV, against the energy in eV from the valence top. An orbital's share counts only what lies in the atoms' spheres. Energies with no states are left out. Columns: total, O p, Ti d, Mn d, Se p, up, down.
-7.6: 0.01 0.00 0.00 0.00 0.00 0.01 0.00
-7.4: 0.18 0.09 0.02 0.01 0.00 0.18 0.00
-7.2: 0.22 0.11 0.02 0.01 0.00 0.14 0.08
-7.0: 0.34 0.17 0.03 0.01 0.01 0.14 0.20
-6.8: 0.22 0.11 0.02 0.01 0.01 0.10 0.12
-6.6: 0.40 0.16 0.03 0.02 0.04 0.26 0.13
-6.4: 0.67 0.24 0.05 0.03 0.09 0.51 0.17
-6.2: 0.90 0.34 0.08 0.04 0.12 0.44 0.47
-6.0: 0.88 0.33 0.07 0.04 0.12 0.41 0.47
-5.8: 0.76 0.24 0.04 0.05 0.12 0.40 0.35
-5.6: 0.79 0.24 0.04 0.06 0.14 0.41 0.38
-5.4: 0.75 0.19 0.03 0.06 0.16 0.45 0.30
-5.2: 0.75 0.19 0.03 0.07 0.16 0.41 0.34
-5.0: 0.74 0.18 0.02 0.07 0.16 0.34 0.40
-4.8: 0.70 0.17 0.02 0.09 0.15 0.35 0.35
-4.6: 0.70 0.16 0.02 0.11 0.15 0.38 0.32
-4.4: 0.73 0.14 0.01 0.17 0.14 0.49 0.23
-4.2: 0.79 0.14 0.01 0.20 0.16 0.52 0.27
-4.0: 0.80 0.13 0.01 0.24 0.15 0.53 0.28
-3.8: 0.89 0.14 0.01 0.30 0.15 0.56 0.33
-3.6: 0.95 0.09 0.01 0.43 0.15 0.70 0.25
-3.4: 1.05 0.07 0.02 0.53 0.16 0.82 0.23
-3.2: 1.11 0.07 0.02 0.60 0.15 0.89 0.22
-3.0: 0.99 0.07 0.02 0.45 0.18 0.69 0.29
-2.8: 0.96 0.07 0.02 0.35 0.22 0.62 0.34
-2.6: 0.77 0.06 0.01 0.23 0.21 0.45 0.32
-2.4: 0.64 0.04 0.01 0.12 0.22 0.28 0.36
-2.2: 0.68 0.03 0.01 0.11 0.25 0.31 0.38
-2.0: 0.64 0.03 0.01 0.10 0.24 0.32 0.32
-1.8: 0.53 0.03 0.01 0.08 0.20 0.28 0.25
-1.6: 0.62 0.03 0.01 0.09 0.24 0.27 0.35
-1.4: 0.56 0.02 0.01 0.10 0.22 0.30 0.26
-1.2: 0.38 0.01 0.01 0.08 0.14 0.28 0.10
-1.0: 0.25 0.01 0.01 0.06 0.09 0.22 0.03
-0.8: 0.23 0.01 0.01 0.06 0.08 0.23 0.00
-0.6: 0.24 0.01 0.01 0.06 0.09 0.24 0.00
-0.4: 0.28 0.01 0.01 0.07 0.10 0.28 0.00
-0.2: 0.17 0.01 0.01 0.05 0.06 0.17 0.00
0.0: 0.06 0.00 0.00 0.02 0.02 0.06 0.00
0.2: 0.01 0.00 0.00 0.00 0.00 0.00 0.01
0.4: 0.11 0.00 0.02 0.01 0.03 0.01 0.10
0.6: 0.40 0.01 0.14 0.03 0.08 0.18 0.22
0.8: 0.54 0.01 0.18 0.04 0.12 0.22 0.32
1.0: 0.69 0.02 0.22 0.06 0.15 0.31 0.38
1.2: 0.68 0.03 0.24 0.08 0.12 0.32 0.36
1.4: 0.86 0.05 0.35 0.12 0.12 0.39 0.47
1.6: 0.82 0.04 0.37 0.13 0.08 0.40 0.43
1.8: 0.90 0.04 0.35 0.22 0.07 0.35 0.54
2.0: 0.99 0.04 0.29 0.37 0.07 0.26 0.74
2.2: 0.90 0.03 0.14 0.45 0.06 0.15 0.75
2.4: 0.91 0.02 0.07 0.56 0.05 0.05 0.86
2.6: 0.89 0.03 0.07 0.54 0.06 0.07 0.82
2.8: 0.84 0.03 0.07 0.47 0.07 0.13 0.71
3.0: 0.64 0.02 0.08 0.30 0.07 0.16 0.48
3.2: 0.60 0.03 0.14 0.21 0.06 0.24 0.36

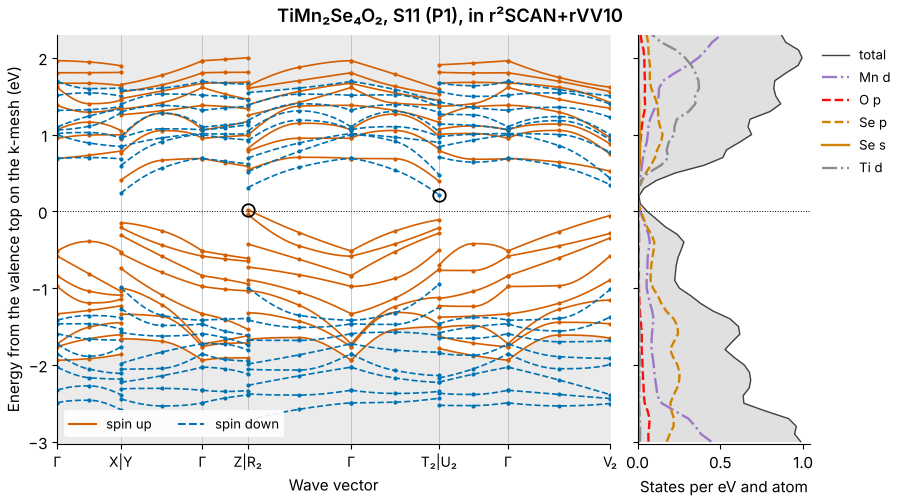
Bands and density of states of S11, in its cell of 18 atoms. The gap is 0.19 eV and indirect. The valence top lies at R₂ with most weight on Se p, and the conduction bottom at T₂ with most on Se p. Dots are calculated levels and lines join them in order of energy; only 16 bands round the valence top were kept for each spin, and any others lie in the grey areas. Rings mark the band edges.

S12, an ordered state, has 36 atoms in the cell that was calculated.
Its relaxation, from the learned potential's structure, with the volume in Å³/atom, the pressure in GPa, the largest force in eV/Å and the energy in meV/atom above the last step's:
19.104 +0.26 0.276 +2.76
19.488 -0.73 0.260 +4.03
19.009 +0.32 0.091 +0.17
19.021 +0.13 0.023 0.00
Relaxed:
P21/c; a 8.883, b 14.274, c 5.405, α 90.0, β 92.4, γ 90.0
Ti 4e 0.953 0.286 0.755
Mn 4e 0.792 0.596 0.835
Mn 4e 0.691 0.398 0.346
Se 4e 0.616 0.921 0.757
Se 4e 0.433 0.318 0.402
Se 4e 0.886 0.559 0.379
Se 4e 0.732 0.418 0.866
O 4e 0.155 0.702 0.568
O 4e 0.067 0.297 0.070
Ti has 5 Se/O at 1.83–2.75 Å (uncounted ones from 2.80); Mn has 6 Se/O at 2.01–3.07 Å; Ti–Ti contacts of 2.89 Å; Se–Se contacts of 2.41–2.48 Å.
By those neighbours, the Ti polyhedra share edges with one another and form chains; the Mn polyhedra share corners, edges and faces with one another and form chains. All the bonds between cations and anions together form a three-dimensional network.

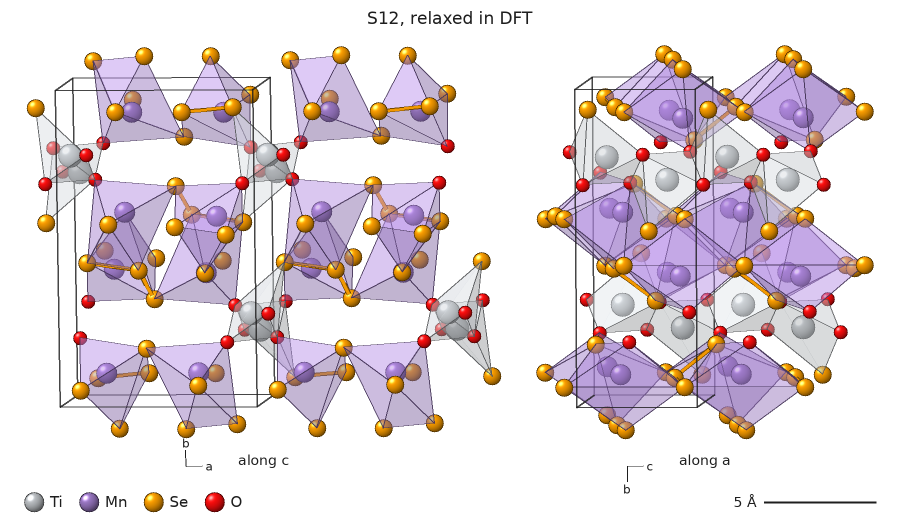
S12, relaxed in DFT, seen along c (left) and along a (right), with its conventional cell outlined. Polyhedra are drawn round Ti and Mn.

Volume 19.02 Å³/atom. Energy +33.1 meV/atom above DFT's lowest, where the learned potential had +8.3 above its own lowest of these.
On the final k-mesh, 4×3×2, the largest force is 0.052 eV/Å.
The gap is 0.31 eV, and the smallest direct one 0.44 eV.
The valence top lies at k = (0.250, 0.000, 0.000) in the calculated cell's axes in the up spin, and is, by the weights at the k-mesh's own edge, 62% Se p and 31% Mn d. Its inverse masses along x, y and z are 1.23, 0.80 and 1.81 per electron mass.
The conduction bottom lies at k = (-0.250, 0.333, 0.000) in the calculated cell's axes in the up spin, and is, by the weights at the k-mesh's own edge, 60% Ti d, 26% Se p, 4% O p, 4% Mn d and 3% Se s. Its inverse masses along x, y and z are 1.84, 0.40 and 0.69 per electron mass.
The net moment's size is 40.00 μB for the 36 atoms, with Ti 0.17, Mn 4.27 and Se 0.04 to 0.08 in the atoms' spheres.
The relaxation and the bands in r²SCAN+rVV10 took 8047 s on 16 CPU cores (Intel(R) Xeon(R) Processor).
The density of states per eV and atom, smeared by 0.1 eV, against the energy in eV from the valence top. An orbital's share counts only what lies in the atoms' spheres. Energies with no states are left out. Columns: total, O p, Ti d, Mn d, Se p, up, down.
-7.6: 0.03 0.02 0.00 0.00 0.00 0.03 0.00
-7.4: 0.26 0.13 0.02 0.02 0.00 0.26 0.00
-7.2: 0.31 0.16 0.03 0.01 0.00 0.14 0.17
-7.0: 0.30 0.16 0.03 0.01 0.01 0.11 0.19
-6.8: 0.22 0.10 0.02 0.01 0.01 0.09 0.13
-6.6: 0.39 0.15 0.03 0.02 0.04 0.30 0.08
-6.4: 0.81 0.30 0.07 0.04 0.10 0.58 0.23
-6.2: 0.95 0.34 0.08 0.04 0.14 0.42 0.53
-6.0: 0.85 0.28 0.06 0.04 0.14 0.41 0.43
-5.8: 0.88 0.27 0.05 0.05 0.16 0.49 0.39
-5.6: 0.79 0.24 0.04 0.05 0.15 0.37 0.42
-5.4: 0.85 0.23 0.03 0.07 0.17 0.45 0.40
-5.2: 0.67 0.20 0.02 0.06 0.12 0.39 0.28
-5.0: 0.64 0.20 0.02 0.05 0.11 0.28 0.36
-4.8: 0.66 0.21 0.02 0.07 0.11 0.27 0.39
-4.6: 0.66 0.17 0.01 0.12 0.12 0.41 0.26
-4.4: 0.71 0.13 0.01 0.20 0.13 0.54 0.17
-4.2: 0.76 0.14 0.01 0.21 0.14 0.50 0.26
-4.0: 0.58 0.12 0.01 0.16 0.10 0.37 0.22
-3.8: 0.68 0.08 0.01 0.23 0.13 0.48 0.21
-3.6: 0.92 0.05 0.01 0.37 0.19 0.65 0.27
-3.4: 1.10 0.05 0.01 0.57 0.17 0.86 0.25
-3.2: 1.18 0.06 0.01 0.63 0.18 0.91 0.27
-3.0: 0.96 0.06 0.01 0.47 0.16 0.71 0.25
-2.8: 0.81 0.05 0.01 0.31 0.18 0.51 0.30
-2.6: 0.86 0.05 0.02 0.21 0.26 0.41 0.44
-2.4: 0.84 0.05 0.02 0.18 0.27 0.40 0.44
-2.2: 0.72 0.04 0.01 0.13 0.25 0.36 0.36
-2.0: 0.56 0.03 0.01 0.10 0.20 0.30 0.26
-1.8: 0.51 0.02 0.01 0.10 0.18 0.29 0.22
-1.6: 0.58 0.02 0.01 0.10 0.22 0.31 0.28
-1.4: 0.59 0.02 0.01 0.10 0.23 0.34 0.25
-1.2: 0.38 0.01 0.01 0.08 0.14 0.24 0.14
-1.0: 0.26 0.01 0.01 0.07 0.09 0.22 0.04
-0.8: 0.33 0.01 0.01 0.09 0.11 0.32 0.00
-0.6: 0.26 0.01 0.01 0.07 0.09 0.26 0.00
-0.4: 0.21 0.01 0.01 0.05 0.08 0.21 0.00
-0.2: 0.20 0.00 0.01 0.05 0.08 0.20 0.00
0.0: 0.05 0.00 0.00 0.01 0.02 0.05 0.00
0.2: 0.02 0.00 0.01 0.00 0.00 0.02 0.01
0.4: 0.18 0.01 0.10 0.01 0.03 0.10 0.08
0.6: 0.35 0.01 0.18 0.01 0.05 0.16 0.19
0.8: 0.51 0.02 0.21 0.04 0.09 0.19 0.32
1.0: 0.61 0.03 0.21 0.06 0.13 0.23 0.38
1.2: 0.83 0.04 0.35 0.08 0.13 0.37 0.47
1.4: 0.88 0.05 0.43 0.08 0.11 0.44 0.44
1.6: 0.88 0.06 0.43 0.08 0.11 0.45 0.43
1.8: 0.81 0.04 0.28 0.18 0.11 0.34 0.47
2.0: 0.84 0.02 0.10 0.40 0.10 0.17 0.67
2.2: 0.92 0.01 0.08 0.53 0.07 0.09 0.83
2.4: 0.94 0.02 0.08 0.50 0.11 0.18 0.76
2.6: 0.87 0.02 0.06 0.53 0.06 0.05 0.82
2.8: 0.82 0.03 0.08 0.45 0.07 0.08 0.74
3.0: 0.77 0.03 0.13 0.34 0.08 0.19 0.59
3.2: 0.76 0.03 0.16 0.28 0.09 0.26 0.50
3.4: 0.64 0.02 0.12 0.26 0.08 0.17 0.47

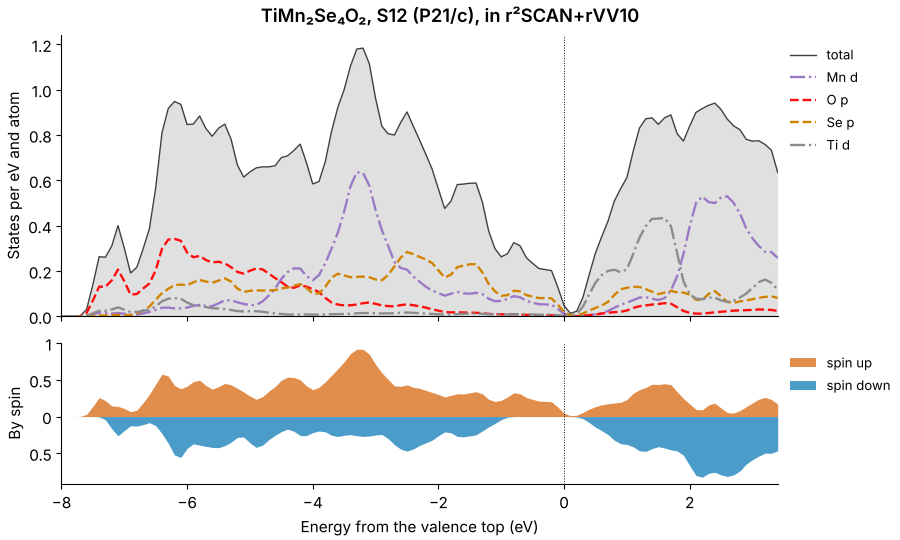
Density of states of S12, smeared by 0.1 eV. The gap on the k-mesh is 0.31 eV. The valence top has most weight on Se p, and the conduction bottom on Ti d. No bands along a path were calculated for this cell of 36 atoms.

S15, an ordered state, has 18 atoms in the cell that was calculated.
Its relaxation, from the learned potential's structure, with the volume in Å³/atom, the pressure in GPa, the largest force in eV/Å and the energy in meV/atom above the last step's:
18.565 +0.39 0.315 +2.56
18.938 -0.71 0.315 +3.52
18.566 +0.23 0.109 +0.92
18.549 +0.13 0.059 +0.60
18.525 +0.13 0.065 +0.37
18.540 +0.08 0.033 +0.31
18.542 +0.08 0.041 +0.27
18.545 +0.09 0.061 +0.16
18.551 +0.62 1.013 +5.21
18.546 +0.08 0.053 +0.09
18.540 +0.07 0.060 +0.13
18.535 +0.08 0.018 0.00
Relaxed:
P1; a 3.746, b 7.385, c 12.340, α 77.8, β 89.5, γ 89.9
Ti 0.246 0.356 0.034
Ti 0.748 0.686 0.955
Mn 0.742 0.846 0.195
Mn 0.750 0.119 0.897
Mn 0.741 0.323 0.280
Mn 0.254 0.670 0.716
Se 0.752 0.887 0.765
Se 0.736 0.699 0.417
Se 0.754 0.421 0.733
Se 0.241 0.573 0.228
Se 0.239 0.298 0.590
Se 0.268 0.847 0.497
Se 0.243 0.104 0.213
Se 0.746 0.172 0.490
O 0.249 0.614 0.942
O 0.746 0.867 0.026
O 0.746 0.415 0.040
O 0.248 0.199 0.945
Ti has 5 Se/O at 1.75–2.57 Å; Mn has 5 or 6 Se/O at 2.06–2.74 Å (uncounted ones from 2.73); Se–Se contacts of 2.38–2.57 Å.
By those neighbours, the Ti polyhedra share corners and edges with one another and form chains; the Mn polyhedra share corners and edges with one another and form sheets. All the bonds between cations and anions together form isolated groups and sheets.

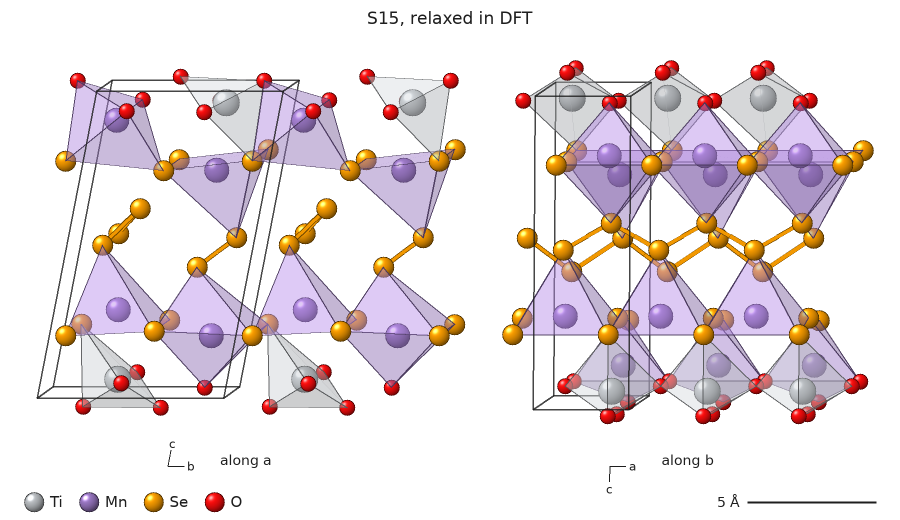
S15, relaxed in DFT, seen along a (left) and along b (right), with its conventional cell outlined. Polyhedra are drawn round Ti and Mn.

Volume 18.53 Å³/atom. Energy +32.6 meV/atom above DFT's lowest, where the learned potential had +9.5 above its own lowest of these.
On the final k-mesh, 9×5×3, the largest force is 0.074 eV/Å.
It is a metal, with 0.148 states per eV and atom at the Fermi level (0.103 up and 0.045 down), whose weight in the atoms' spheres is 60% Se p, 24% Mn d, 6% Ti d, 4% Se s and 3% O p.
The net moment's size is 19.63 μB for the 18 atoms, with Ti 0.13 to 0.14, Mn 4.21 to 4.31 and Se 0.00 to 0.08 in the atoms' spheres.
The relaxation and the bands in r²SCAN+rVV10 took 9860 s on 16 CPU cores (AMD EPYC).
The bands nearest the Fermi level, in eV from it, for the up spin:
Γ: -1.84 -1.73 -1.50 -1.24 -1.08 -0.78 -0.51 -0.32 0.01 0.06 0.58 0.75 1.00 1.19 1.35 1.57
X: -1.70 -1.61 -1.40 -1.14 -0.99 -0.92 -0.66 -0.38 -0.07 0.32 0.51 0.85 1.09 1.34 1.38 1.56
Y: -2.38 -2.28 -2.11 -1.90 -1.47 -1.39 -1.25 0.25 0.36 0.94 0.96 1.30 1.56 1.58 1.72 1.83
Z: -1.87 -1.72 -1.50 -1.26 -1.09 -0.85 -0.47 -0.33 -0.04 0.07 0.70 0.71 0.95 1.18 1.21 1.54
R_2: -2.05 -1.99 -1.95 -1.78 -1.47 -1.36 -1.16 -0.96 -0.92 0.97 1.06 1.28 1.48 1.52 1.80 1.95
T_2: -2.37 -2.18 -2.13 -1.78 -1.47 -1.36 -1.26 0.33 0.38 0.99 1.01 1.19 1.53 1.60 1.72 1.77
U_2: -1.71 -1.62 -1.19 -1.12 -0.98 -0.90 -0.72 -0.33 -0.07 0.20 0.55 0.79 1.09 1.29 1.40 1.59
V_2: -2.05 -1.90 -1.87 -1.75 -1.53 -1.30 -1.16 -1.08 -0.88 0.90 0.97 1.37 1.46 1.48 1.70 1.94
0.5 of the way from Γ to X: -1.76 -1.67 -1.49 -1.35 -0.92 -0.76 -0.46 -0.26 -0.17 0.21 0.56 0.79 0.98 1.21 1.37 1.58
0.5 of the way from Y to Γ: -1.90 -1.77 -1.66 -1.33 -1.18 -1.09 -0.92 -0.64 0.00 0.72 0.78 1.10 1.29 1.44 1.58 1.63
0.5 of the way from Γ to Z: -1.88 -1.70 -1.50 -1.29 -1.04 -0.83 -0.49 -0.33 -0.01 0.07 0.63 0.74 0.98 1.18 1.28 1.56
0.5 of the way from R_2 to Γ: -2.01 -1.88 -1.73 -1.61 -1.38 -1.05 -0.85 -0.53 -0.28 0.70 0.81 1.02 1.32 1.41 1.54 1.67
0.5 of the way from Γ to T_2: -1.92 -1.78 -1.64 -1.37 -1.15 -1.09 -0.93 -0.64 -0.04 0.69 0.81 1.15 1.26 1.44 1.55 1.67
0.5 of the way from U_2 to Γ: -1.77 -1.68 -1.49 -1.25 -0.91 -0.76 -0.42 -0.30 -0.21 0.20 0.59 0.80 0.96 1.20 1.36 1.58
0.5 of the way from Γ to V_2: -1.96 -1.91 -1.82 -1.59 -1.34 -1.10 -0.92 -0.52 -0.20 0.72 0.81 1.02 1.34 1.42 1.51 1.66
The bands nearest the Fermi level, in eV from it, for the down spin:
Γ: -2.17 -2.06 -1.99 -1.86 -1.54 -1.40 -0.69 -0.24 0.49 0.59 0.70 0.76 1.00 1.27 1.34 1.37
X: -2.34 -2.30 -2.25 -1.97 -1.80 -0.97 -0.84 0.01 0.46 0.58 0.93 1.01 1.10 1.25 1.49 1.55
Y: -2.63 -2.57 -2.57 -2.29 -2.00 -1.71 -1.67 0.73 0.84 1.11 1.16 1.22 1.29 1.34 1.51 1.64
Z: -2.16 -2.08 -1.95 -1.86 -1.54 -1.46 -0.74 -0.19 0.46 0.58 0.67 0.85 0.98 1.23 1.35 1.39
R_2: -2.82 -2.68 -2.64 -2.46 -2.35 -2.13 -1.72 0.59 0.86 1.06 1.10 1.35 1.37 1.52 1.62 1.73
T_2: -2.63 -2.60 -2.50 -2.30 -1.96 -1.69 -1.67 0.69 0.84 1.03 1.12 1.20 1.31 1.40 1.60 1.74
U_2: -2.32 -2.26 -2.22 -1.84 -1.80 -0.95 -0.89 -0.06 0.41 0.67 0.88 1.02 1.15 1.29 1.45 1.54
V_2: -2.87 -2.76 -2.61 -2.35 -2.30 -2.11 -1.73 0.63 0.75 1.01 1.16 1.34 1.40 1.54 1.63 1.80
0.5 of the way from Γ to X: -2.27 -2.24 -2.21 -1.83 -1.79 -1.05 -0.82 -0.10 0.47 0.60 0.85 0.93 1.01 1.20 1.39 1.49
0.5 of the way from Y to Γ: -2.44 -2.38 -2.22 -2.04 -1.93 -1.45 -1.25 0.62 0.84 0.92 0.99 1.19 1.28 1.37 1.51 1.55
0.5 of the way from Γ to Z: -2.17 -2.07 -1.97 -1.86 -1.55 -1.43 -0.72 -0.21 0.48 0.58 0.68 0.82 0.99 1.25 1.35 1.38
0.5 of the way from R_2 to Γ: -2.71 -2.43 -2.34 -2.26 -1.87 -1.42 -1.09 0.61 0.79 0.89 1.10 1.21 1.29 1.35 1.47 1.59
0.5 of the way from Γ to T_2: -2.48 -2.39 -2.22 -2.03 -1.92 -1.46 -1.25 0.58 0.81 0.91 1.08 1.21 1.30 1.39 1.49 1.56
0.5 of the way from U_2 to Γ: -2.28 -2.22 -2.19 -1.83 -1.75 -1.08 -0.85 -0.08 0.46 0.62 0.87 0.92 1.02 1.21 1.38 1.49
0.5 of the way from Γ to V_2: -2.66 -2.48 -2.36 -2.25 -1.85 -1.39 -1.16 0.67 0.81 0.89 1.02 1.26 1.28 1.41 1.47 1.57
The density of states per eV and atom, smeared by 0.1 eV, against the energy in eV from the Fermi level. An orbital's share counts only what lies in the atoms' spheres. Energies with no states are left out. Columns: total, O p, Ti d, Mn d, Se p, up, down.
-7.8: 0.01 0.00 0.00 0.00 0.00 0.01 0.00
-7.6: 0.15 0.08 0.02 0.00 0.00 0.10 0.05
-7.4: 0.22 0.12 0.03 0.00 0.00 0.11 0.11
-7.2: 0.22 0.11 0.02 0.00 0.00 0.15 0.07
-7.0: 0.29 0.14 0.03 0.01 0.01 0.18 0.11
-6.8: 0.50 0.21 0.04 0.02 0.04 0.33 0.17
-6.6: 0.67 0.24 0.05 0.02 0.09 0.35 0.31
-6.4: 0.66 0.23 0.05 0.04 0.08 0.41 0.25
-6.2: 0.79 0.28 0.06 0.04 0.10 0.44 0.35
-6.0: 0.75 0.26 0.05 0.04 0.10 0.42 0.33
-5.8: 0.77 0.26 0.05 0.05 0.12 0.40 0.37
-5.6: 0.84 0.26 0.05 0.06 0.15 0.39 0.45
-5.4: 0.81 0.23 0.04 0.07 0.15 0.41 0.41
-5.2: 0.73 0.20 0.03 0.08 0.14 0.41 0.32
-5.0: 0.80 0.20 0.03 0.11 0.16 0.43 0.37
-4.8: 0.87 0.18 0.02 0.18 0.17 0.56 0.31
-4.6: 0.83 0.16 0.01 0.20 0.17 0.59 0.25
-4.4: 0.83 0.16 0.01 0.20 0.16 0.53 0.30
-4.2: 0.78 0.16 0.01 0.17 0.16 0.38 0.40
-4.0: 0.80 0.10 0.01 0.26 0.16 0.47 0.32
-3.8: 1.00 0.07 0.01 0.44 0.18 0.70 0.30
-3.6: 1.09 0.06 0.01 0.58 0.16 0.81 0.27
-3.4: 0.92 0.04 0.01 0.54 0.12 0.76 0.17
-3.2: 0.77 0.04 0.01 0.35 0.14 0.54 0.23
-3.0: 0.71 0.05 0.01 0.25 0.17 0.42 0.29
-2.8: 0.75 0.04 0.02 0.22 0.21 0.41 0.34
-2.6: 0.86 0.05 0.02 0.22 0.26 0.46 0.41
-2.4: 0.79 0.05 0.02 0.17 0.26 0.43 0.37
-2.2: 0.72 0.04 0.02 0.14 0.25 0.37 0.35
-2.0: 0.53 0.02 0.01 0.11 0.19 0.36 0.17
-1.8: 0.58 0.02 0.01 0.11 0.22 0.37 0.21
-1.6: 0.46 0.01 0.01 0.08 0.18 0.30 0.17
-1.4: 0.36 0.01 0.01 0.07 0.14 0.25 0.12
-1.2: 0.34 0.01 0.01 0.07 0.13 0.26 0.08
-1.0: 0.31 0.01 0.01 0.06 0.12 0.23 0.08
-0.8: 0.22 0.00 0.01 0.04 0.09 0.14 0.08
-0.6: 0.15 0.00 0.01 0.03 0.06 0.14 0.01
-0.4: 0.17 0.00 0.01 0.04 0.07 0.17 0.00
-0.2: 0.20 0.00 0.01 0.04 0.08 0.18 0.02
0.0: 0.15 0.00 0.01 0.02 0.06 0.09 0.06
0.2: 0.09 0.00 0.01 0.01 0.04 0.08 0.01
0.4: 0.14 0.00 0.05 0.01 0.03 0.06 0.07
0.6: 0.40 0.01 0.16 0.04 0.07 0.15 0.25
0.8: 0.60 0.02 0.26 0.06 0.09 0.27 0.33
1.0: 0.61 0.02 0.23 0.07 0.11 0.25 0.37
1.2: 0.68 0.02 0.23 0.11 0.12 0.21 0.47
1.4: 0.92 0.04 0.34 0.17 0.12 0.38 0.54
1.6: 1.03 0.05 0.38 0.23 0.11 0.44 0.59
1.8: 1.00 0.05 0.31 0.31 0.09 0.34 0.66
2.0: 1.05 0.04 0.22 0.43 0.10 0.29 0.75
2.2: 1.04 0.02 0.13 0.52 0.12 0.24 0.80
2.4: 1.04 0.02 0.12 0.58 0.09 0.15 0.89
2.6: 0.97 0.04 0.19 0.44 0.10 0.26 0.72
2.8: 0.76 0.03 0.15 0.33 0.08 0.19 0.57
3.0: 0.69 0.03 0.13 0.28 0.09 0.15 0.55
3.2: 0.54 0.02 0.11 0.20 0.07 0.09 0.45
3.4: 0.53 0.03 0.13 0.18 0.06 0.13 0.39
3.6: 0.46 0.03 0.11 0.15 0.04 0.16 0.30

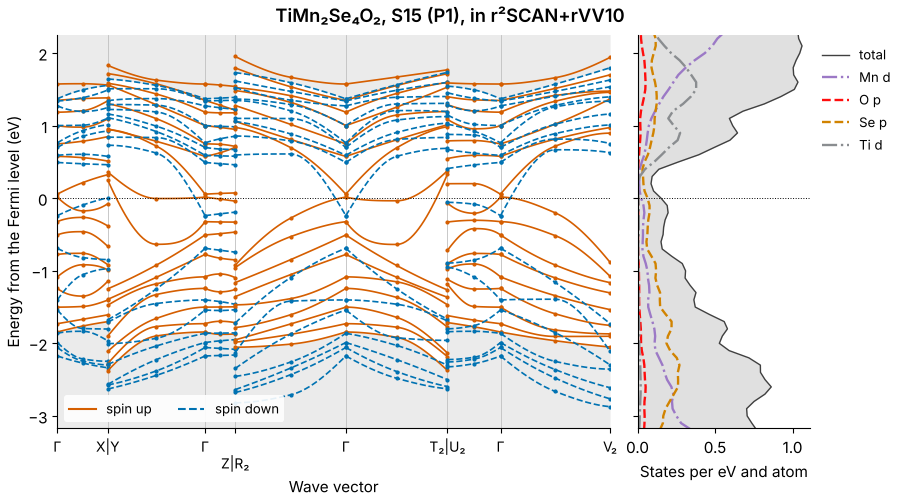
Bands and density of states of S15, in its cell of 18 atoms. It is a metal. Dots are calculated levels and lines join them in order of energy; only 16 bands round the Fermi level were kept for each spin, and any others lie in the grey areas.

S18, an ordered state, has 36 atoms in the cell that was calculated.
Its relaxation, from the learned potential's structure, with the volume in Å³/atom, the pressure in GPa, the largest force in eV/Å and the energy in meV/atom above the last step's:
18.981 +0.13 0.293 +1.60
19.363 -0.86 0.281 +2.95
18.932 +0.14 0.039 +0.04
18.935 +0.09 0.028 0.00
Relaxed:
P-1; a 6.904, b 9.848, c 10.693, α 76.3, β 86.0, γ 74.8
Ti 2i 0.436 0.473 0.132
Ti 2i 0.562 0.522 0.366
Mn 2i 0.614 0.794 0.012
Mn 2i 0.037 0.635 0.320
Mn 2i 0.952 0.311 0.221
Mn 2i 0.387 0.205 0.487
Se 2i 0.030 0.601 0.032
Se 2i 0.754 0.029 0.966
Se 2i 0.675 0.762 0.261
Se 2i 0.329 0.228 0.235
Se 2i 0.828 0.073 0.248
Se 2i 0.160 0.904 0.254
Se 2i 0.963 0.384 0.431
Se 2i 0.752 0.025 0.470
O 2i 0.501 0.623 0.010
O 2i 0.487 0.380 0.492
O 2i 0.665 0.419 0.228
O 2i 0.327 0.571 0.269
Ti has 5 or 6 Se/O at 1.83–2.80 Å; Mn has 5 or 6 Se/O at 1.99–3.01 Å; Ti–Ti contacts of 2.88–2.91 Å; Se–Se contacts of 2.36–2.45 Å.
By those neighbours, the Ti polyhedra share edges with one another and form chains; the Mn polyhedra share corners and edges with one another and form sheets. All the bonds between cations and anions together form a three-dimensional network.

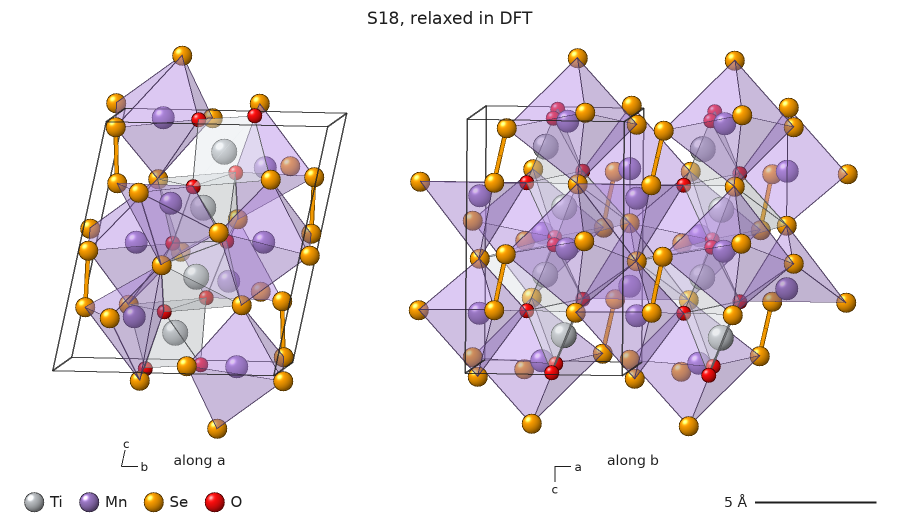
S18, relaxed in DFT, seen along a (left) and along b (right), with its conventional cell outlined. Polyhedra are drawn round Ti and Mn.

Volume 18.94 Å³/atom. Energy +14.4 meV/atom above DFT's lowest, where the learned potential had +11.5 above its own lowest of these.
On the final k-mesh, 5×4×3, the largest force is 0.035 eV/Å.
It is a metal, with 0.158 states per eV and atom at the Fermi level (0.158 up and 0.000 down), whose weight in the atoms' spheres is 50% Se p, 35% Mn d, 7% Ti d and 4% O p.
The net moment's size is 38.00 μB for the 36 atoms, with Ti 0.15 to 0.16, Mn 4.09 to 4.24 and Se -0.03 to 0.05 in the atoms' spheres.
The relaxation and the bands in r²SCAN+rVV10 took 17876 s on 16 CPU cores (Intel(R) Xeon(R) Processor).
The density of states per eV and atom, smeared by 0.1 eV, against the energy in eV from the Fermi level. An orbital's share counts only what lies in the atoms' spheres. Energies with no states are left out. Columns: total, O p, Ti d, Mn d, Se p, up, down.
-7.6: 0.01 0.01 0.00 0.00 0.00 0.01 0.00
-7.4: 0.20 0.10 0.02 0.01 0.00 0.20 0.00
-7.2: 0.29 0.14 0.03 0.01 0.01 0.17 0.11
-7.0: 0.35 0.18 0.03 0.01 0.01 0.13 0.21
-6.8: 0.19 0.10 0.02 0.01 0.00 0.06 0.13
-6.6: 0.35 0.15 0.03 0.02 0.02 0.25 0.10
-6.4: 0.59 0.23 0.05 0.03 0.06 0.45 0.14
-6.2: 0.98 0.36 0.08 0.04 0.13 0.55 0.43
-6.0: 0.92 0.33 0.07 0.04 0.14 0.38 0.54
-5.8: 0.78 0.26 0.05 0.04 0.12 0.38 0.40
-5.6: 0.77 0.24 0.04 0.06 0.13 0.40 0.37
-5.4: 0.72 0.20 0.03 0.07 0.14 0.40 0.31
-5.2: 0.65 0.16 0.02 0.07 0.13 0.39 0.26
-5.0: 0.71 0.17 0.02 0.08 0.15 0.39 0.33
-4.8: 0.75 0.16 0.02 0.10 0.17 0.39 0.36
-4.6: 0.74 0.15 0.02 0.13 0.16 0.44 0.30
-4.4: 0.72 0.14 0.01 0.16 0.15 0.45 0.28
-4.2: 0.81 0.14 0.01 0.20 0.16 0.51 0.31
-4.0: 0.86 0.13 0.01 0.24 0.17 0.54 0.32
-3.8: 0.83 0.12 0.01 0.27 0.16 0.52 0.31
-3.6: 0.97 0.09 0.01 0.42 0.16 0.68 0.29
-3.4: 1.23 0.08 0.02 0.64 0.18 0.95 0.29
-3.2: 1.12 0.07 0.02 0.56 0.17 0.83 0.29
-3.0: 0.87 0.06 0.01 0.38 0.16 0.61 0.26
-2.8: 0.77 0.06 0.01 0.27 0.18 0.51 0.26
-2.6: 0.76 0.05 0.01 0.20 0.22 0.42 0.34
-2.4: 0.68 0.04 0.01 0.14 0.22 0.33 0.36
-2.2: 0.68 0.04 0.01 0.12 0.24 0.34 0.34
-2.0: 0.66 0.03 0.01 0.12 0.23 0.35 0.31
-1.8: 0.67 0.03 0.01 0.11 0.25 0.33 0.34
-1.6: 0.59 0.03 0.01 0.09 0.23 0.30 0.30
-1.4: 0.50 0.02 0.01 0.08 0.20 0.28 0.22
-1.2: 0.34 0.01 0.01 0.07 0.13 0.24 0.11
-1.0: 0.26 0.01 0.01 0.06 0.10 0.22 0.04
-0.8: 0.26 0.01 0.01 0.06 0.10 0.22 0.04
-0.6: 0.22 0.01 0.01 0.05 0.08 0.19 0.03
-0.4: 0.21 0.01 0.01 0.05 0.08 0.20 0.01
-0.2: 0.23 0.01 0.01 0.06 0.08 0.23 0.00
0.0: 0.14 0.00 0.01 0.04 0.05 0.14 0.00
0.2: 0.15 0.00 0.01 0.03 0.06 0.15 0.00
0.4: 0.08 0.00 0.01 0.02 0.03 0.07 0.01
0.6: 0.24 0.01 0.11 0.02 0.03 0.08 0.16
0.8: 0.49 0.01 0.23 0.04 0.06 0.19 0.30
1.0: 0.57 0.02 0.21 0.07 0.10 0.20 0.37
1.2: 0.85 0.03 0.30 0.11 0.15 0.37 0.49
1.4: 0.92 0.04 0.34 0.12 0.15 0.42 0.49
1.6: 0.91 0.05 0.38 0.16 0.11 0.44 0.47
1.8: 1.07 0.05 0.40 0.29 0.09 0.39 0.67
2.0: 0.99 0.04 0.24 0.39 0.09 0.29 0.70
2.2: 0.84 0.02 0.08 0.46 0.08 0.13 0.71
2.4: 0.92 0.02 0.07 0.55 0.07 0.08 0.84
2.6: 0.87 0.02 0.07 0.53 0.07 0.06 0.82
2.8: 0.73 0.02 0.08 0.43 0.05 0.07 0.67
3.0: 0.64 0.02 0.10 0.30 0.06 0.15 0.49
3.2: 0.57 0.03 0.12 0.22 0.06 0.19 0.38

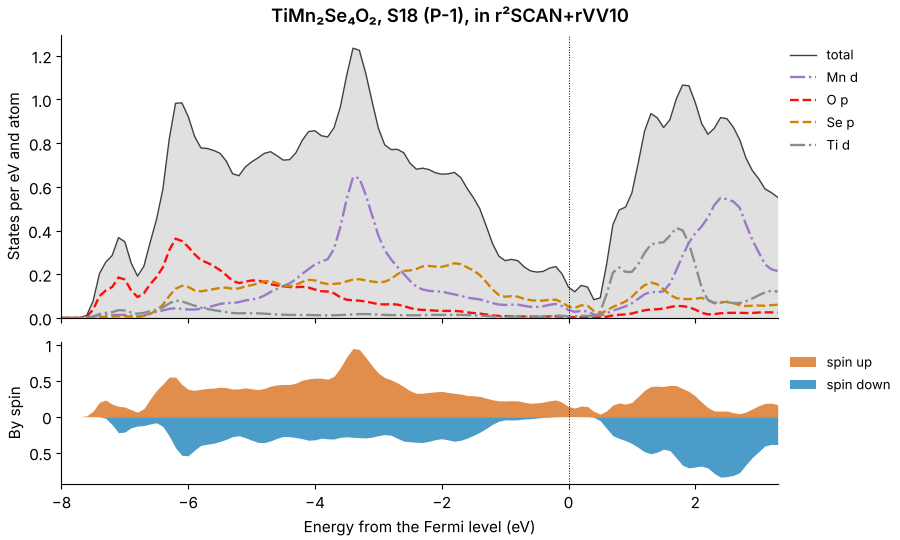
Density of states of S18, smeared by 0.1 eV. It is a metal. No bands along a path were calculated for this cell of 36 atoms.

S2, an ordered state, has 18 atoms in the cell that was calculated.
Its relaxation, from the learned potential's structure, with the volume in Å³/atom, the pressure in GPa, the largest force in eV/Å and the energy in meV/atom above the last step's:
18.010 +0.45 0.243 +1.31
18.372 -0.93 0.245 +3.14
18.004 +0.09 0.035 +0.02
18.001 +0.09 0.017 0.00
Relaxed:
P21; a 6.970, b 5.171, c 9.162, α 90.0, β 101.1, γ 90.0
Ti 2a 0.402 0.527 0.591
Mn 2a 0.877 0.539 0.544
Mn 2a 0.241 0.523 0.992
Se 2a 0.561 0.330 0.170
Se 2a 0.933 0.735 0.824
Se 2a 0.780 0.694 0.229
Se 2a 0.711 0.376 0.800
O 2a 0.840 0.160 0.474
O 2a 0.590 0.707 0.511
Ti has 5 Se/O at 1.81–2.71 Å; Mn has 6 Se/O at 2.07–2.94 Å; Se–Se contacts of 2.40–2.42 Å.
By those neighbours, the Ti polyhedra share corners with one another and form chains; the Mn polyhedra share corners with one another and form a three-dimensional network. All the bonds between cations and anions together form a three-dimensional network.

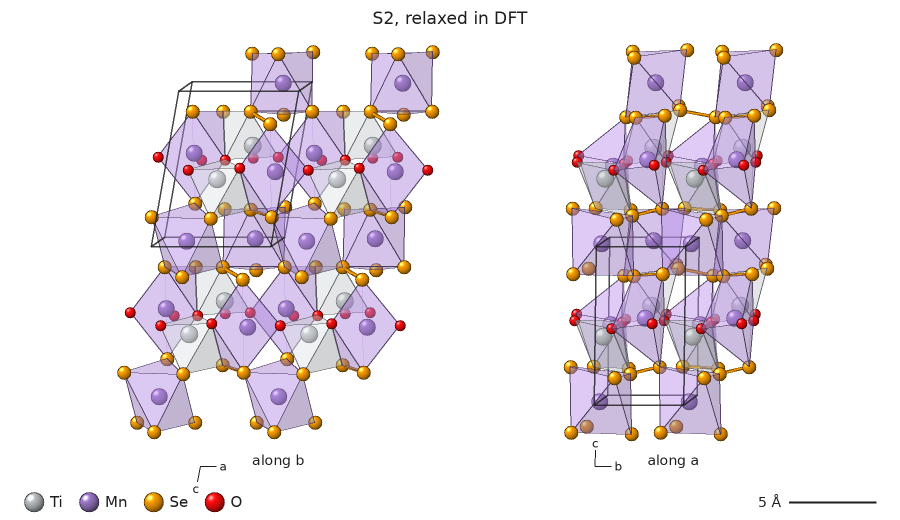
S2, relaxed in DFT, seen along b (left) and along a (right), with its conventional cell outlined. Polyhedra are drawn round Ti and Mn.

Volume 18.00 Å³/atom. Energy +35.2 meV/atom above DFT's lowest, where the learned potential had +0.8 above its own lowest of these.
On the final k-mesh, 5×4×3, the largest force is 0.030 eV/Å.
The gap is 0.29 eV, and the smallest direct one 0.54 eV.
The valence top lies at 0.5 of the way from D to B in the up spin, and is, by the weights at the k-mesh's own edge, 57% Se p, 29% Mn d and 8% Ti d. Its inverse masses along x, y and z are 2.15, 0.58 and 0.62 per electron mass.
The conduction bottom lies at A in the down spin, and is, by the weights at the k-mesh's own edge, 34% Ti d, 33% Se p, 21% Mn d, 5% Se s and 4% Se d. Its inverse masses along x, y and z are 1.31, 2.36 and 0.71 per electron mass.
The net moment's size is 20.00 μB for the 18 atoms, with O 0.02 to 0.06, Ti 0.17, Mn 4.23 to 4.32 and Se 0.04 to 0.08 in the atoms' spheres.
The relaxation and the bands in r²SCAN+rVV10 took 2634 s on 16 CPU cores (Intel(R) Xeon(R) Processor).
The bands nearest the valence top, in eV from it, for the up spin:
Γ: -2.12 -1.92 -1.55 -1.52 -1.16 -0.51 -0.42 -0.06 0.76 0.93 1.30 1.48 1.65 1.69 1.98 2.17
Z: -1.71 -1.71 -0.96 -0.96 -0.67 -0.67 -0.18 -0.18 0.58 0.58 1.10 1.10 1.59 1.59 1.66 1.66
D: -1.50 -1.50 -1.07 -1.07 -0.55 -0.55 -0.20 -0.20 0.69 0.69 0.97 0.97 1.60 1.60 1.67 1.67
B: -2.04 -2.00 -1.63 -1.50 -1.31 -0.43 -0.19 -0.06 0.48 0.89 1.33 1.44 1.60 1.74 2.13 2.13
A: -1.94 -1.75 -1.75 -1.47 -1.20 -0.92 -0.58 -0.42 0.47 0.78 0.99 1.05 1.33 1.50 1.63 1.69
E: -1.76 -1.76 -1.15 -1.15 -0.89 -0.89 0.02 0.02 0.82 0.82 1.40 1.40 1.63 1.63 1.95 1.95
C_2: -1.54 -1.54 -1.34 -1.34 -0.95 -0.95 -0.07 -0.07 0.73 0.73 1.40 1.40 1.64 1.64 1.94 1.95
Y_2: -1.87 -1.87 -1.63 -1.59 -1.15 -0.74 -0.51 -0.26 0.57 0.70 0.93 0.98 1.37 1.47 1.64 1.80
0.5 of the way from Γ to Z: -1.75 -1.73 -1.27 -1.15 -0.77 -0.57 -0.44 -0.05 0.74 0.76 1.24 1.40 1.48 1.60 1.65 1.88
0.5 of the way from Z to D: -1.58 -1.58 -1.02 -1.02 -0.61 -0.61 -0.19 -0.19 0.64 0.64 1.04 1.04 1.60 1.60 1.66 1.66
0.5 of the way from D to B: -1.76 -1.72 -1.23 -1.15 -0.85 -0.47 -0.40 0.03 0.60 0.80 1.28 1.33 1.47 1.61 1.85 1.95
0.5 of the way from B to Γ: -2.01 -1.85 -1.60 -1.58 -1.21 -0.48 -0.28 -0.08 0.62 0.91 1.31 1.45 1.61 1.74 2.04 2.17
0.5 of the way from Γ to A: -1.96 -1.79 -1.70 -1.54 -1.19 -0.64 -0.41 -0.40 0.56 0.87 1.23 1.36 1.44 1.56 1.77 2.04
0.5 of the way from A to E: -2.01 -1.66 -1.50 -1.45 -1.09 -0.93 -0.48 -0.37 0.61 0.96 1.12 1.39 1.59 1.73 1.89 1.99
0.5 of the way from E to Z: -1.64 -1.64 -1.08 -1.08 -0.76 -0.76 -0.12 -0.12 0.76 0.76 1.23 1.23 1.63 1.63 1.86 1.86
0.5 of the way from Z to C_2: -1.67 -1.67 -1.12 -1.12 -0.81 -0.81 -0.14 -0.14 0.69 0.69 1.29 1.29 1.60 1.60 1.82 1.82
0.5 of the way from C_2 to Y_2: -1.95 -1.94 -1.53 -1.42 -1.02 -0.90 -0.52 -0.48 0.71 0.94 1.09 1.41 1.54 1.58 1.95 1.96
0.5 of the way from Y_2 to Γ: -1.98 -1.83 -1.76 -1.59 -1.02 -0.73 -0.37 -0.29 0.69 0.88 1.07 1.34 1.46 1.68 1.72 2.04
The bands nearest the valence top, in eV from it, for the down spin:
Γ: -2.88 -2.70 -2.55 -2.42 -2.03 -1.94 -1.58 -1.55 0.77 1.03 1.10 1.15 1.31 1.39 1.56 1.58
Z: -2.49 -2.49 -1.97 -1.97 -1.38 -1.38 -0.92 -0.92 0.59 0.59 0.72 0.72 1.28 1.28 1.44 1.44
D: -2.45 -2.45 -2.03 -2.03 -1.36 -1.36 -0.95 -0.95 0.61 0.61 0.82 0.82 1.24 1.24 1.38 1.38
B: -3.04 -2.88 -2.45 -2.21 -2.11 -1.97 -1.71 -1.57 0.72 0.98 1.08 1.17 1.28 1.31 1.51 1.65
A: -2.87 -2.84 -2.42 -2.35 -2.11 -2.07 -1.70 -1.65 0.32 0.51 0.76 0.84 0.97 1.30 1.47 1.58
E: -2.78 -2.78 -1.97 -1.97 -1.57 -1.57 -0.95 -0.95 0.76 0.76 0.99 0.99 1.31 1.31 1.45 1.45
C_2: -2.81 -2.81 -1.93 -1.93 -1.55 -1.55 -0.94 -0.94 0.62 0.62 1.18 1.18 1.29 1.29 1.55 1.55
Y_2: -2.94 -2.74 -2.41 -2.25 -2.15 -2.06 -1.74 -1.60 0.56 0.57 0.58 0.66 0.95 1.14 1.47 1.53
0.5 of the way from Γ to Z: -2.61 -2.52 -2.41 -1.88 -1.74 -1.43 -1.28 -1.25 0.67 0.83 0.97 1.05 1.10 1.31 1.44 1.48
0.5 of the way from Z to D: -2.47 -2.47 -2.00 -2.00 -1.37 -1.37 -0.93 -0.93 0.60 0.60 0.76 0.76 1.27 1.27 1.40 1.40
0.5 of the way from D to B: -2.58 -2.57 -2.29 -1.99 -1.73 -1.41 -1.33 -1.31 0.69 0.79 0.91 0.99 1.17 1.35 1.39 1.47
0.5 of the way from B to Γ: -2.96 -2.79 -2.49 -2.35 -2.05 -1.97 -1.64 -1.56 0.75 0.99 1.12 1.16 1.26 1.38 1.49 1.58
0.5 of the way from Γ to A: -2.72 -2.57 -2.55 -2.35 -2.13 -2.05 -1.82 -1.74 0.68 0.71 0.88 1.07 1.29 1.32 1.43 1.51
0.5 of the way from A to E: -2.65 -2.59 -2.34 -2.34 -2.11 -2.07 -1.66 -1.61 0.74 0.77 0.90 1.12 1.30 1.33 1.43 1.58
0.5 of the way from E to Z: -2.66 -2.66 -2.02 -2.02 -1.43 -1.43 -0.97 -0.97 0.65 0.65 1.08 1.08 1.21 1.21 1.41 1.41
0.5 of the way from Z to C_2: -2.70 -2.70 -1.99 -1.99 -1.44 -1.44 -0.96 -0.96 0.62 0.62 1.03 1.03 1.26 1.26 1.51 1.51
0.5 of the way from C_2 to Y_2: -2.70 -2.57 -2.42 -2.29 -2.06 -2.06 -1.68 -1.49 0.68 0.80 0.89 1.10 1.28 1.38 1.45 1.51
0.5 of the way from Y_2 to Γ: -2.74 -2.59 -2.52 -2.32 -2.19 -2.14 -1.80 -1.59 0.66 0.74 0.96 1.05 1.19 1.29 1.39 1.57
The density of states per eV and atom, smeared by 0.1 eV, against the energy in eV from the valence top. An orbital's share counts only what lies in the atoms' spheres. Energies with no states are left out. Columns: total, O p, Ti d, Mn d, Se p, up, down.
-7.2: 0.05 0.02 0.00 0.00 0.00 0.05 0.00
-7.0: 0.30 0.12 0.02 0.02 0.02 0.30 0.00
-6.8: 0.41 0.16 0.03 0.02 0.03 0.31 0.11
-6.6: 0.83 0.34 0.06 0.04 0.07 0.47 0.36
-6.4: 0.90 0.35 0.08 0.04 0.10 0.44 0.46
-6.2: 0.86 0.29 0.06 0.05 0.12 0.51 0.34
-6.0: 0.81 0.23 0.04 0.05 0.15 0.46 0.35
-5.8: 0.90 0.27 0.05 0.06 0.16 0.42 0.47
-5.6: 0.92 0.29 0.04 0.08 0.15 0.49 0.43
-5.4: 0.79 0.23 0.03 0.07 0.15 0.41 0.38
-5.2: 0.75 0.21 0.02 0.08 0.14 0.37 0.38
-5.0: 0.74 0.21 0.02 0.08 0.14 0.34 0.40
-4.8: 0.73 0.18 0.02 0.11 0.14 0.41 0.32
-4.6: 0.74 0.15 0.02 0.13 0.16 0.42 0.32
-4.4: 0.74 0.14 0.02 0.16 0.16 0.43 0.31
-4.2: 0.64 0.11 0.01 0.14 0.13 0.36 0.27
-4.0: 0.71 0.08 0.01 0.20 0.17 0.44 0.27
-3.8: 0.73 0.06 0.01 0.26 0.16 0.51 0.23
-3.6: 1.05 0.06 0.01 0.50 0.18 0.75 0.29
-3.4: 1.20 0.06 0.02 0.62 0.20 0.87 0.33
-3.2: 0.99 0.06 0.02 0.45 0.20 0.69 0.30
-3.0: 0.81 0.06 0.02 0.33 0.17 0.58 0.23
-2.8: 0.85 0.07 0.02 0.30 0.20 0.58 0.28
-2.6: 0.81 0.06 0.02 0.23 0.22 0.47 0.34
-2.4: 0.68 0.05 0.02 0.18 0.20 0.42 0.26
-2.2: 0.63 0.05 0.02 0.16 0.19 0.38 0.25
-2.0: 0.72 0.06 0.02 0.18 0.22 0.42 0.31
-1.8: 0.56 0.04 0.01 0.14 0.18 0.37 0.20
-1.6: 0.54 0.03 0.01 0.10 0.20 0.28 0.26
-1.4: 0.37 0.01 0.01 0.06 0.15 0.17 0.20
-1.2: 0.30 0.01 0.01 0.06 0.12 0.19 0.11
-1.0: 0.37 0.01 0.01 0.07 0.15 0.26 0.11
-0.8: 0.20 0.01 0.01 0.05 0.08 0.19 0.02
-0.6: 0.16 0.00 0.01 0.04 0.06 0.16 0.00
-0.4: 0.29 0.01 0.01 0.07 0.11 0.29 0.00
-0.2: 0.14 0.00 0.01 0.03 0.05 0.14 0.00
0.0: 0.11 0.00 0.01 0.02 0.04 0.11 0.00
0.2: 0.01 0.00 0.00 0.00 0.00 0.01 0.00
0.4: 0.08 0.00 0.03 0.01 0.01 0.03 0.06
0.6: 0.50 0.01 0.23 0.04 0.06 0.22 0.28
0.8: 0.63 0.02 0.28 0.06 0.09 0.27 0.36
1.0: 0.50 0.02 0.17 0.07 0.08 0.17 0.32
1.2: 0.61 0.02 0.22 0.10 0.09 0.20 0.41
1.4: 0.90 0.05 0.39 0.14 0.09 0.35 0.55
1.6: 0.91 0.05 0.38 0.15 0.10 0.43 0.48
1.8: 0.82 0.04 0.24 0.22 0.10 0.30 0.52
2.0: 1.02 0.03 0.20 0.36 0.14 0.38 0.64
2.2: 1.03 0.03 0.15 0.44 0.14 0.34 0.70
2.4: 0.85 0.02 0.10 0.48 0.07 0.09 0.76
2.6: 0.86 0.02 0.13 0.44 0.07 0.13 0.73
2.8: 0.98 0.03 0.18 0.45 0.10 0.24 0.75
3.0: 0.85 0.03 0.16 0.36 0.10 0.21 0.64

S24, an ordered state, has 18 atoms in the cell that was calculated.
Its relaxation, from the learned potential's structure, with the volume in Å³/atom, the pressure in GPa, the largest force in eV/Å and the energy in meV/atom above the last step's:
20.460 +0.04 0.373 +2.88
20.053 +0.63 0.397 +3.30
20.353 +0.05 0.138 +0.90
20.213 +0.28 0.091 +0.61
20.247 +0.10 0.029 +0.21
20.228 +0.04 0.046 +0.10
20.218 +0.06 0.024 +0.03
20.211 +0.05 0.012 0.00
Relaxed:
P1; a 3.699, b 7.111, c 13.987, α 96.7, β 95.2, γ 90.0
Ti 0.946 0.627 0.570
Ti 0.416 0.909 0.481
Mn 0.115 0.969 0.895
Mn 0.399 0.325 0.432
Mn 0.485 0.216 0.687
Mn 0.853 0.750 0.305
Se 0.621 0.157 0.109
Se 0.624 0.727 0.928
Se 0.346 0.515 0.286
Se 0.994 0.464 0.720
Se 0.638 0.218 0.953
Se 0.572 0.808 0.091
Se 0.996 0.979 0.716
Se 0.350 0.009 0.311
O 0.910 0.828 0.466
O 0.436 0.139 0.540
O 0.444 0.699 0.564
O 0.917 0.425 0.483
Ti has 5 Se/O at 1.74–2.56 Å; Mn has 5 Se/O at 2.07–2.65 Å; Se–Se contacts of 2.29–2.47 Å.
By those neighbours, the Ti polyhedra share corners and edges with one another and form chains; the Mn polyhedra share corners and edges with one another and form sheets. All the bonds between cations and anions together form isolated groups and sheets.

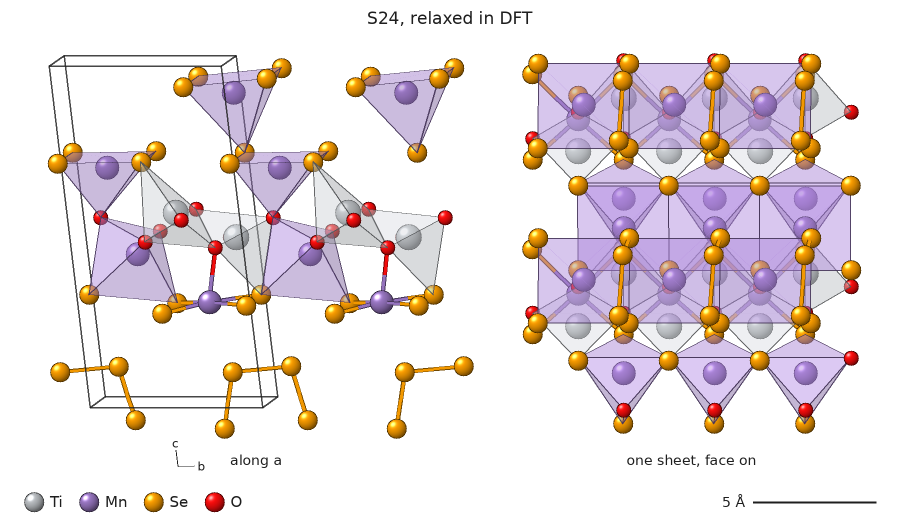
S24, relaxed in DFT, seen along a (left) and as one sheet, face on (right), with its conventional cell outlined. Polyhedra are drawn round Ti and Mn where four to nine neighbours enclose it.

Volume 20.21 Å³/atom. Energy 0.0 meV/atom above DFT's lowest, where the learned potential had +14.2 above its own lowest of these.
On the final k-mesh, 9×5×3, the largest force is 0.056 eV/Å.
It is a metal, with 0.164 states per eV and atom at the Fermi level (0.126 up and 0.038 down), whose weight in the atoms' spheres is 56% Se p, 30% Mn d and 9% Ti d.
The net moment's size is 18.23 μB for the 18 atoms, with Ti 0.11 to 0.15, Mn 4.03 to 4.25 and Se -0.08 to 0.02 in the atoms' spheres.
The relaxation and the bands in r²SCAN+rVV10 took 11492 s on 16 CPU cores (Intel(R) Xeon(R) Processor @ 2.80GHz).
The bands nearest the Fermi level, in eV from it, for the up spin:
Γ: -1.47 -1.37 -1.21 -1.15 -0.78 -0.71 -0.45 -0.36 0.37 0.62 0.99 1.15 1.19 1.25 1.47 1.59
X: -1.76 -1.48 -1.33 -1.18 -0.99 -0.89 -0.77 -0.45 0.18 0.38 0.81 1.09 1.13 1.36 1.41 1.55
Y: -2.43 -2.22 -2.05 -1.99 -1.83 -1.29 -1.22 -0.75 -0.13 0.76 0.80 0.84 1.19 1.53 1.60 1.70
Z: -1.47 -1.33 -1.21 -0.95 -0.81 -0.77 -0.45 -0.35 0.36 0.62 0.98 1.15 1.17 1.25 1.40 1.51
R_2: -2.29 -2.18 -2.13 -1.99 -1.78 -1.37 -1.14 -0.85 -0.76 -0.26 -0.16 0.86 1.17 1.35 1.42 1.65
T_2: -2.47 -2.22 -2.15 -1.92 -1.89 -1.33 -1.11 -0.74 -0.13 0.76 0.79 0.85 1.20 1.54 1.58 1.70
U_2: -1.62 -1.49 -1.40 -1.22 -0.99 -0.89 -0.74 -0.44 0.19 0.38 0.80 1.08 1.14 1.21 1.41 1.58
V_2: -2.25 -2.21 -2.07 -1.99 -1.76 -1.43 -1.15 -0.85 -0.77 -0.28 -0.18 0.87 1.18 1.34 1.42 1.62
0.1 of the way from Γ to X: -1.47 -1.38 -1.21 -1.13 -0.79 -0.73 -0.45 -0.38 0.36 0.61 0.98 1.15 1.19 1.25 1.47 1.59
0.2 of the way from Γ to X: -1.47 -1.40 -1.20 -1.10 -0.84 -0.76 -0.46 -0.41 0.36 0.58 0.96 1.17 1.19 1.25 1.48 1.61
0.3 of the way from Γ to X: -1.48 -1.44 -1.18 -1.06 -0.94 -0.78 -0.52 -0.43 0.35 0.54 0.94 1.18 1.20 1.26 1.48 1.61
0.4 of the way from Γ to X: -1.50 -1.46 -1.16 -1.08 -1.02 -0.79 -0.60 -0.43 0.34 0.49 0.92 1.18 1.20 1.29 1.49 1.56
0.5 of the way from Γ to X: -1.54 -1.47 -1.20 -1.12 -1.02 -0.81 -0.67 -0.43 0.32 0.45 0.89 1.17 1.20 1.31 1.47 1.52
0.6 of the way from Γ to X: -1.60 -1.47 -1.28 -1.10 -1.03 -0.84 -0.72 -0.43 0.29 0.42 0.87 1.15 1.20 1.34 1.42 1.52
0.7 of the way from Γ to X: -1.66 -1.48 -1.32 -1.10 -1.03 -0.87 -0.74 -0.43 0.25 0.40 0.85 1.13 1.18 1.35 1.39 1.53
0.8 of the way from Γ to X: -1.72 -1.48 -1.33 -1.13 -1.01 -0.88 -0.76 -0.44 0.21 0.39 0.83 1.11 1.15 1.35 1.40 1.54
0.9 of the way from Γ to X: -1.75 -1.48 -1.33 -1.17 -0.99 -0.89 -0.76 -0.44 0.19 0.39 0.82 1.10 1.14 1.36 1.41 1.55
0.1 of the way from Y to Γ: -2.40 -2.22 -2.06 -1.99 -1.79 -1.26 -1.19 -0.75 -0.14 0.74 0.79 0.83 1.18 1.50 1.59 1.70
0.2 of the way from Y to Γ: -2.36 -2.21 -2.08 -1.98 -1.71 -1.18 -1.12 -0.77 -0.18 0.68 0.73 0.83 1.14 1.44 1.55 1.70
0.3 of the way from Y to Γ: -2.31 -2.18 -2.04 -1.93 -1.61 -1.08 -1.03 -0.77 -0.21 0.57 0.62 0.86 1.06 1.38 1.52 1.69
0.4 of the way from Y to Γ: -2.15 -2.02 -1.91 -1.85 -1.49 -0.98 -0.95 -0.77 -0.16 0.45 0.48 0.91 0.97 1.33 1.51 1.62
0.5 of the way from Y to Γ: -1.97 -1.79 -1.73 -1.64 -1.34 -0.94 -0.88 -0.76 0.03 0.33 0.35 0.83 1.00 1.30 1.51 1.53
0.6 of the way from Y to Γ: -1.80 -1.63 -1.55 -1.39 -1.17 -0.93 -0.81 -0.66 0.23 0.27 0.34 0.73 1.04 1.29 1.50 1.53
0.7 of the way from Y to Γ: -1.61 -1.53 -1.41 -1.27 -1.07 -0.84 -0.70 -0.48 0.21 0.30 0.65 0.69 1.04 1.27 1.50 1.66
0.8 of the way from Y to Γ: -1.49 -1.44 -1.35 -1.18 -0.98 -0.74 -0.59 -0.38 0.28 0.44 0.75 0.94 1.06 1.24 1.49 1.64
0.9 of the way from Y to Γ: -1.48 -1.37 -1.27 -1.15 -0.84 -0.71 -0.49 -0.36 0.34 0.57 0.91 1.09 1.18 1.21 1.48 1.60
0.1 of the way from Γ to Z: -1.47 -1.37 -1.21 -1.14 -0.78 -0.71 -0.45 -0.36 0.37 0.62 0.99 1.15 1.19 1.25 1.47 1.58
0.2 of the way from Γ to Z: -1.47 -1.37 -1.21 -1.13 -0.79 -0.71 -0.45 -0.36 0.36 0.62 0.99 1.15 1.19 1.25 1.47 1.58
0.3 of the way from Γ to Z: -1.47 -1.36 -1.21 -1.10 -0.79 -0.72 -0.45 -0.36 0.36 0.62 0.99 1.15 1.18 1.25 1.46 1.57
0.4 of the way from Γ to Z: -1.47 -1.36 -1.21 -1.07 -0.79 -0.73 -0.45 -0.36 0.36 0.62 0.99 1.15 1.18 1.25 1.44 1.57
0.5 of the way from Γ to Z: -1.47 -1.35 -1.21 -1.04 -0.79 -0.74 -0.45 -0.35 0.36 0.62 0.99 1.15 1.18 1.25 1.43 1.55
0.6 of the way from Γ to Z: -1.47 -1.35 -1.21 -1.01 -0.80 -0.75 -0.45 -0.35 0.36 0.62 0.99 1.15 1.18 1.25 1.42 1.54
0.7 of the way from Γ to Z: -1.47 -1.34 -1.21 -0.99 -0.80 -0.76 -0.45 -0.35 0.36 0.62 0.99 1.15 1.17 1.25 1.41 1.53
0.8 of the way from Γ to Z: -1.47 -1.34 -1.21 -0.97 -0.81 -0.76 -0.45 -0.35 0.36 0.62 0.98 1.15 1.17 1.25 1.40 1.52
0.9 of the way from Γ to Z: -1.47 -1.33 -1.21 -0.95 -0.81 -0.77 -0.45 -0.35 0.36 0.62 0.98 1.15 1.17 1.25 1.40 1.52
0.1 of the way from R_2 to Γ: -2.28 -2.18 -2.11 -1.95 -1.76 -1.36 -1.11 -0.86 -0.76 -0.25 -0.16 0.86 1.16 1.34 1.43 1.65
0.2 of the way from R_2 to Γ: -2.27 -2.14 -2.05 -1.88 -1.71 -1.34 -1.05 -0.86 -0.73 -0.23 -0.17 0.85 1.11 1.31 1.45 1.64
0.3 of the way from R_2 to Γ: -2.21 -2.08 -1.98 -1.84 -1.64 -1.32 -0.97 -0.85 -0.62 -0.19 -0.15 0.85 1.04 1.27 1.45 1.63
0.4 of the way from R_2 to Γ: -2.09 -1.99 -1.88 -1.77 -1.57 -1.29 -0.90 -0.83 -0.40 -0.14 -0.12 0.87 0.96 1.24 1.46 1.62
0.5 of the way from R_2 to Γ: -1.96 -1.89 -1.72 -1.60 -1.50 -1.23 -0.84 -0.79 -0.12 -0.07 -0.02 0.82 0.95 1.24 1.46 1.62
0.6 of the way from R_2 to Γ: -1.79 -1.77 -1.54 -1.45 -1.31 -1.12 -0.78 -0.70 0.00 0.04 0.28 0.73 0.99 1.28 1.46 1.59
0.7 of the way from R_2 to Γ: -1.63 -1.60 -1.45 -1.30 -1.09 -0.99 -0.70 -0.56 0.13 0.21 0.62 0.68 1.03 1.27 1.48 1.66
0.8 of the way from R_2 to Γ: -1.53 -1.45 -1.37 -1.17 -0.97 -0.83 -0.60 -0.43 0.27 0.41 0.73 0.94 1.07 1.24 1.47 1.66
0.9 of the way from R_2 to Γ: -1.49 -1.38 -1.27 -1.14 -0.84 -0.74 -0.49 -0.38 0.34 0.56 0.90 1.10 1.18 1.21 1.47 1.61
0.1 of the way from Γ to T_2: -1.48 -1.37 -1.27 -1.14 -0.84 -0.71 -0.49 -0.36 0.34 0.57 0.91 1.09 1.18 1.21 1.48 1.60
0.2 of the way from Γ to T_2: -1.49 -1.44 -1.36 -1.17 -0.97 -0.74 -0.59 -0.38 0.28 0.44 0.75 0.94 1.06 1.23 1.49 1.63
0.3 of the way from Γ to T_2: -1.64 -1.54 -1.43 -1.25 -1.06 -0.85 -0.69 -0.48 0.21 0.30 0.65 0.69 1.04 1.26 1.50 1.67
0.4 of the way from Γ to T_2: -1.83 -1.66 -1.57 -1.39 -1.15 -0.95 -0.77 -0.65 0.23 0.28 0.33 0.73 1.04 1.28 1.51 1.54
0.5 of the way from Γ to T_2: -2.01 -1.82 -1.74 -1.64 -1.32 -0.96 -0.83 -0.75 0.03 0.31 0.37 0.83 1.01 1.27 1.52 1.55
0.6 of the way from Γ to T_2: -2.15 -2.01 -1.93 -1.89 -1.48 -0.99 -0.90 -0.76 -0.16 0.42 0.50 0.91 0.97 1.29 1.54 1.63
0.7 of the way from Γ to T_2: -2.26 -2.17 -2.08 -2.00 -1.60 -1.08 -0.97 -0.77 -0.21 0.55 0.63 0.87 1.07 1.34 1.55 1.66
0.8 of the way from Γ to T_2: -2.38 -2.20 -2.13 -2.03 -1.70 -1.20 -1.04 -0.76 -0.18 0.66 0.74 0.84 1.14 1.42 1.58 1.67
0.9 of the way from Γ to T_2: -2.46 -2.21 -2.15 -1.99 -1.80 -1.29 -1.09 -0.75 -0.14 0.73 0.79 0.83 1.19 1.49 1.59 1.69
0.1 of the way from U_2 to Γ: -1.62 -1.49 -1.40 -1.19 -1.00 -0.89 -0.74 -0.43 0.20 0.38 0.80 1.09 1.14 1.22 1.40 1.57
0.2 of the way from U_2 to Γ: -1.61 -1.48 -1.39 -1.12 -1.02 -0.90 -0.74 -0.43 0.22 0.39 0.81 1.11 1.15 1.24 1.39 1.55
0.3 of the way from U_2 to Γ: -1.59 -1.48 -1.36 -1.06 -1.01 -0.91 -0.75 -0.43 0.25 0.40 0.83 1.13 1.16 1.28 1.37 1.53
0.4 of the way from U_2 to Γ: -1.57 -1.47 -1.31 -1.09 -0.93 -0.90 -0.74 -0.42 0.29 0.42 0.85 1.15 1.18 1.32 1.36 1.51
0.5 of the way from U_2 to Γ: -1.53 -1.47 -1.24 -1.12 -0.95 -0.81 -0.71 -0.42 0.32 0.45 0.88 1.17 1.19 1.31 1.40 1.50
0.6 of the way from U_2 to Γ: -1.49 -1.46 -1.17 -1.14 -0.96 -0.78 -0.61 -0.43 0.34 0.49 0.91 1.18 1.20 1.28 1.43 1.54
0.7 of the way from U_2 to Γ: -1.47 -1.42 -1.18 -1.11 -0.92 -0.77 -0.51 -0.43 0.35 0.54 0.94 1.19 1.20 1.26 1.44 1.60
0.8 of the way from U_2 to Γ: -1.47 -1.39 -1.20 -1.12 -0.84 -0.75 -0.45 -0.42 0.36 0.58 0.96 1.17 1.20 1.25 1.45 1.61
0.9 of the way from U_2 to Γ: -1.47 -1.37 -1.21 -1.14 -0.79 -0.73 -0.45 -0.38 0.36 0.61 0.98 1.16 1.19 1.25 1.47 1.59
0.1 of the way from Γ to V_2: -1.49 -1.37 -1.27 -1.14 -0.85 -0.73 -0.49 -0.38 0.34 0.56 0.90 1.09 1.18 1.21 1.48 1.61
0.2 of the way from Γ to V_2: -1.53 -1.41 -1.39 -1.15 -1.00 -0.81 -0.58 -0.44 0.25 0.40 0.74 0.93 1.07 1.24 1.50 1.66
0.3 of the way from Γ to V_2: -1.66 -1.53 -1.45 -1.27 -1.11 -0.97 -0.70 -0.55 0.10 0.20 0.62 0.68 1.03 1.28 1.52 1.65
0.4 of the way from Γ to V_2: -1.83 -1.67 -1.53 -1.44 -1.24 -1.11 -0.83 -0.68 -0.04 0.03 0.30 0.73 1.00 1.30 1.48 1.57
0.5 of the way from Γ to V_2: -1.99 -1.82 -1.76 -1.54 -1.40 -1.22 -0.94 -0.78 -0.16 -0.09 0.00 0.83 0.95 1.28 1.45 1.63
0.6 of the way from Γ to V_2: -2.11 -2.01 -1.91 -1.65 -1.52 -1.28 -1.00 -0.84 -0.37 -0.17 -0.12 0.87 0.96 1.28 1.44 1.65
0.7 of the way from Γ to V_2: -2.17 -2.14 -1.99 -1.76 -1.60 -1.33 -1.06 -0.86 -0.58 -0.22 -0.16 0.85 1.05 1.30 1.43 1.65
0.8 of the way from Γ to V_2: -2.21 -2.18 -2.04 -1.87 -1.68 -1.37 -1.10 -0.85 -0.72 -0.25 -0.18 0.85 1.12 1.32 1.43 1.64
0.9 of the way from Γ to V_2: -2.23 -2.19 -2.07 -1.96 -1.74 -1.41 -1.13 -0.84 -0.77 -0.27 -0.18 0.86 1.17 1.34 1.43 1.63
The bands nearest the Fermi level, in eV from it, for the down spin:
Γ: -2.26 -2.09 -1.75 -1.64 -1.55 -1.50 -0.98 -0.72 0.12 0.46 0.90 0.96 1.02 1.25 1.31 1.57
X: -2.46 -2.38 -2.35 -2.22 -2.13 -1.61 -1.33 -0.68 0.09 0.48 0.84 0.97 1.09 1.21 1.37 1.44
Y: -3.00 -2.78 -2.58 -2.42 -2.14 -1.89 -1.72 -1.61 -1.47 0.74 0.91 1.04 1.16 1.26 1.39 1.54
Z: -2.25 -2.08 -1.75 -1.66 -1.55 -1.47 -0.99 -0.72 0.12 0.46 0.91 0.95 1.03 1.18 1.41 1.53
R_2: -3.06 -2.96 -2.76 -2.71 -2.64 -2.32 -2.20 -2.01 -1.36 0.60 0.88 1.12 1.17 1.20 1.31 1.42
T_2: -3.03 -2.77 -2.58 -2.43 -2.13 -1.89 -1.72 -1.60 -1.46 0.81 0.92 1.04 1.18 1.26 1.39 1.41
U_2: -2.44 -2.40 -2.33 -2.21 -2.02 -1.61 -1.33 -0.68 0.09 0.49 0.84 0.99 1.12 1.15 1.34 1.41
V_2: -3.01 -2.94 -2.74 -2.71 -2.62 -2.32 -2.21 -2.02 -1.37 0.60 0.83 1.07 1.16 1.21 1.31 1.42
0.1 of the way from Γ to X: -2.26 -2.09 -1.75 -1.66 -1.55 -1.53 -1.01 -0.72 0.12 0.46 0.90 0.97 1.02 1.26 1.32 1.55
0.2 of the way from Γ to X: -2.28 -2.10 -1.75 -1.71 -1.60 -1.53 -1.10 -0.72 0.12 0.46 0.90 0.97 1.05 1.26 1.33 1.51
0.3 of the way from Γ to X: -2.29 -2.12 -1.82 -1.73 -1.68 -1.50 -1.24 -0.71 0.11 0.46 0.89 0.98 1.08 1.26 1.35 1.47
0.4 of the way from Γ to X: -2.31 -2.14 -1.96 -1.80 -1.69 -1.47 -1.41 -0.71 0.11 0.47 0.89 0.98 1.11 1.27 1.36 1.43
0.5 of the way from Γ to X: -2.34 -2.17 -2.12 -1.89 -1.68 -1.60 -1.43 -0.70 0.10 0.47 0.88 0.98 1.14 1.27 1.35 1.41
0.6 of the way from Γ to X: -2.38 -2.26 -2.18 -1.98 -1.79 -1.65 -1.40 -0.69 0.10 0.47 0.87 0.98 1.16 1.25 1.34 1.42
0.7 of the way from Γ to X: -2.43 -2.32 -2.20 -2.07 -1.96 -1.64 -1.37 -0.69 0.10 0.48 0.86 0.97 1.16 1.22 1.35 1.43
0.8 of the way from Γ to X: -2.44 -2.35 -2.21 -2.19 -2.06 -1.62 -1.35 -0.68 0.09 0.48 0.85 0.97 1.13 1.21 1.36 1.44
0.9 of the way from Γ to X: -2.46 -2.37 -2.30 -2.22 -2.12 -1.61 -1.33 -0.68 0.09 0.48 0.84 0.97 1.10 1.21 1.36 1.44
0.1 of the way from Y to Γ: -2.98 -2.78 -2.57 -2.42 -2.14 -1.87 -1.72 -1.59 -1.43 0.75 0.91 1.02 1.17 1.27 1.39 1.54
0.2 of the way from Y to Γ: -2.95 -2.79 -2.54 -2.40 -2.14 -1.84 -1.71 -1.54 -1.32 0.77 0.91 0.98 1.19 1.27 1.40 1.55
0.3 of the way from Y to Γ: -2.93 -2.78 -2.47 -2.36 -2.13 -1.79 -1.70 -1.46 -1.16 0.77 0.92 0.97 1.20 1.26 1.44 1.55
0.4 of the way from Y to Γ: -2.91 -2.77 -2.41 -2.28 -2.08 -1.72 -1.67 -1.36 -0.95 0.74 0.94 1.00 1.18 1.27 1.47 1.55
0.5 of the way from Y to Γ: -2.83 -2.74 -2.38 -2.23 -1.89 -1.65 -1.61 -1.24 -0.71 0.67 0.96 1.03 1.19 1.27 1.45 1.55
0.6 of the way from Y to Γ: -2.67 -2.62 -2.36 -2.22 -1.66 -1.55 -1.54 -1.12 -0.47 0.59 0.94 1.07 1.19 1.29 1.44 1.52
0.7 of the way from Y to Γ: -2.51 -2.36 -2.25 -2.21 -1.61 -1.51 -1.26 -1.03 -0.24 0.52 0.92 1.08 1.13 1.32 1.43 1.55
0.8 of the way from Y to Γ: -2.28 -2.23 -2.12 -1.92 -1.61 -1.50 -1.02 -0.94 -0.06 0.47 0.90 1.05 1.07 1.31 1.39 1.59
0.9 of the way from Y to Γ: -2.27 -2.13 -1.86 -1.66 -1.62 -1.50 -0.98 -0.78 0.07 0.46 0.90 0.99 1.03 1.28 1.34 1.58
0.1 of the way from Γ to Z: -2.26 -2.09 -1.75 -1.64 -1.55 -1.50 -0.98 -0.72 0.12 0.46 0.90 0.96 1.02 1.25 1.32 1.57
0.2 of the way from Γ to Z: -2.26 -2.09 -1.75 -1.64 -1.55 -1.50 -0.98 -0.72 0.12 0.46 0.90 0.96 1.02 1.24 1.33 1.56
0.3 of the way from Γ to Z: -2.26 -2.09 -1.75 -1.64 -1.55 -1.49 -0.98 -0.72 0.12 0.46 0.90 0.96 1.02 1.23 1.34 1.56
0.4 of the way from Γ to Z: -2.26 -2.09 -1.75 -1.65 -1.55 -1.49 -0.98 -0.72 0.12 0.46 0.91 0.95 1.02 1.22 1.35 1.55
0.5 of the way from Γ to Z: -2.25 -2.09 -1.75 -1.65 -1.55 -1.48 -0.99 -0.72 0.12 0.46 0.91 0.95 1.03 1.21 1.36 1.55
0.6 of the way from Γ to Z: -2.25 -2.09 -1.75 -1.65 -1.55 -1.48 -0.99 -0.72 0.12 0.46 0.91 0.95 1.03 1.20 1.37 1.54
0.7 of the way from Γ to Z: -2.25 -2.09 -1.75 -1.65 -1.55 -1.47 -0.99 -0.72 0.12 0.46 0.91 0.95 1.03 1.19 1.39 1.54
0.8 of the way from Γ to Z: -2.25 -2.08 -1.75 -1.65 -1.55 -1.47 -0.99 -0.72 0.12 0.46 0.91 0.95 1.03 1.19 1.40 1.53
0.9 of the way from Γ to Z: -2.25 -2.08 -1.75 -1.65 -1.55 -1.47 -0.99 -0.72 0.12 0.46 0.91 0.95 1.03 1.18 1.40 1.53
0.1 of the way from R_2 to Γ: -3.06 -2.96 -2.74 -2.66 -2.61 -2.33 -2.19 -2.00 -1.33 0.61 0.88 1.11 1.17 1.21 1.29 1.42
0.2 of the way from R_2 to Γ: -3.05 -2.91 -2.72 -2.57 -2.52 -2.33 -2.17 -1.96 -1.25 0.64 0.86 1.11 1.16 1.22 1.29 1.41
0.3 of the way from R_2 to Γ: -3.00 -2.84 -2.68 -2.47 -2.37 -2.30 -2.12 -1.90 -1.12 0.67 0.85 1.09 1.14 1.25 1.32 1.41
0.4 of the way from R_2 to Γ: -2.92 -2.75 -2.66 -2.35 -2.22 -2.19 -2.00 -1.80 -0.93 0.69 0.87 1.03 1.17 1.29 1.34 1.44
0.5 of the way from R_2 to Γ: -2.83 -2.71 -2.58 -2.28 -2.07 -1.98 -1.84 -1.64 -0.71 0.66 0.89 1.03 1.19 1.33 1.38 1.49
0.6 of the way from R_2 to Γ: -2.70 -2.62 -2.45 -2.25 -1.91 -1.79 -1.61 -1.43 -0.48 0.59 0.89 1.07 1.19 1.35 1.41 1.53
0.7 of the way from R_2 to Γ: -2.49 -2.38 -2.26 -2.21 -1.78 -1.67 -1.33 -1.19 -0.25 0.52 0.89 1.09 1.15 1.34 1.44 1.54
0.8 of the way from R_2 to Γ: -2.29 -2.23 -2.10 -1.90 -1.69 -1.58 -1.13 -0.95 -0.06 0.47 0.89 1.05 1.10 1.30 1.41 1.54
0.9 of the way from R_2 to Γ: -2.27 -2.13 -1.85 -1.67 -1.63 -1.52 -1.02 -0.78 0.07 0.46 0.90 0.99 1.04 1.27 1.35 1.56
0.1 of the way from Γ to T_2: -2.27 -2.13 -1.85 -1.66 -1.62 -1.50 -0.98 -0.78 0.07 0.46 0.90 0.99 1.03 1.27 1.34 1.58
0.2 of the way from Γ to T_2: -2.28 -2.22 -2.12 -1.92 -1.61 -1.49 -1.03 -0.94 -0.06 0.47 0.90 1.04 1.07 1.30 1.39 1.58
0.3 of the way from Γ to T_2: -2.48 -2.37 -2.25 -2.21 -1.62 -1.50 -1.25 -1.03 -0.24 0.53 0.92 1.07 1.13 1.31 1.43 1.55
0.4 of the way from Γ to T_2: -2.68 -2.62 -2.34 -2.22 -1.67 -1.55 -1.53 -1.13 -0.47 0.60 0.94 1.07 1.18 1.29 1.44 1.52
0.5 of the way from Γ to T_2: -2.78 -2.74 -2.37 -2.23 -1.88 -1.67 -1.59 -1.24 -0.71 0.67 0.96 1.06 1.15 1.28 1.46 1.55
0.6 of the way from Γ to T_2: -2.86 -2.76 -2.42 -2.26 -2.07 -1.73 -1.65 -1.36 -0.95 0.73 0.95 1.06 1.12 1.27 1.49 1.54
0.7 of the way from Γ to T_2: -2.91 -2.77 -2.50 -2.33 -2.12 -1.79 -1.69 -1.46 -1.16 0.78 0.93 1.03 1.16 1.25 1.46 1.52
0.8 of the way from Γ to T_2: -2.96 -2.77 -2.55 -2.39 -2.13 -1.84 -1.71 -1.54 -1.32 0.81 0.92 1.02 1.19 1.26 1.41 1.48
0.9 of the way from Γ to T_2: -3.01 -2.77 -2.57 -2.42 -2.13 -1.88 -1.72 -1.59 -1.42 0.81 0.92 1.03 1.19 1.26 1.39 1.44
0.1 of the way from U_2 to Γ: -2.41 -2.38 -2.32 -2.21 -2.01 -1.61 -1.33 -0.68 0.09 0.48 0.84 0.98 1.11 1.17 1.34 1.41
0.2 of the way from U_2 to Γ: -2.40 -2.33 -2.24 -2.20 -1.98 -1.62 -1.35 -0.68 0.09 0.48 0.85 0.98 1.10 1.21 1.33 1.42
0.3 of the way from U_2 to Γ: -2.39 -2.29 -2.19 -2.11 -1.90 -1.64 -1.37 -0.69 0.09 0.48 0.86 0.98 1.09 1.26 1.32 1.43
0.4 of the way from U_2 to Γ: -2.37 -2.24 -2.18 -2.00 -1.77 -1.65 -1.40 -0.69 0.10 0.47 0.87 0.98 1.08 1.29 1.32 1.44
0.5 of the way from U_2 to Γ: -2.34 -2.17 -2.10 -1.90 -1.68 -1.58 -1.43 -0.70 0.10 0.47 0.88 0.98 1.08 1.27 1.36 1.45
0.6 of the way from U_2 to Γ: -2.31 -2.14 -1.96 -1.81 -1.69 -1.47 -1.41 -0.71 0.11 0.46 0.89 0.98 1.08 1.25 1.39 1.44
0.7 of the way from U_2 to Γ: -2.29 -2.12 -1.82 -1.73 -1.69 -1.50 -1.24 -0.71 0.11 0.46 0.89 0.97 1.07 1.24 1.38 1.47
0.8 of the way from U_2 to Γ: -2.27 -2.10 -1.75 -1.71 -1.60 -1.53 -1.10 -0.72 0.12 0.46 0.90 0.97 1.05 1.24 1.35 1.50
0.9 of the way from U_2 to Γ: -2.26 -2.09 -1.75 -1.66 -1.55 -1.53 -1.01 -0.72 0.12 0.46 0.90 0.96 1.03 1.25 1.33 1.54
0.1 of the way from Γ to V_2: -2.28 -2.13 -1.85 -1.67 -1.62 -1.52 -1.01 -0.78 0.07 0.46 0.89 1.00 1.04 1.28 1.34 1.56
0.2 of the way from Γ to V_2: -2.30 -2.24 -2.12 -1.91 -1.68 -1.58 -1.12 -0.95 -0.06 0.48 0.88 1.05 1.10 1.32 1.39 1.55
0.3 of the way from Γ to V_2: -2.48 -2.40 -2.29 -2.21 -1.78 -1.66 -1.31 -1.19 -0.26 0.52 0.89 1.08 1.17 1.34 1.43 1.55
0.4 of the way from Γ to V_2: -2.68 -2.61 -2.49 -2.27 -1.95 -1.77 -1.59 -1.41 -0.49 0.58 0.89 1.08 1.20 1.32 1.42 1.51
0.5 of the way from Γ to V_2: -2.79 -2.77 -2.60 -2.29 -2.14 -1.92 -1.83 -1.62 -0.73 0.64 0.89 1.04 1.20 1.30 1.40 1.47
0.6 of the way from Γ to V_2: -2.86 -2.79 -2.70 -2.39 -2.30 -2.10 -1.98 -1.79 -0.95 0.66 0.87 1.00 1.19 1.27 1.37 1.45
0.7 of the way from Γ to V_2: -2.92 -2.85 -2.71 -2.53 -2.39 -2.25 -2.08 -1.90 -1.14 0.65 0.85 1.01 1.18 1.24 1.34 1.43
0.8 of the way from Γ to V_2: -2.99 -2.92 -2.70 -2.60 -2.52 -2.33 -2.13 -1.97 -1.27 0.63 0.84 1.04 1.17 1.22 1.32 1.42
0.9 of the way from Γ to V_2: -3.01 -2.96 -2.71 -2.65 -2.62 -2.34 -2.18 -2.01 -1.35 0.61 0.83 1.06 1.16 1.21 1.31 1.42
The density of states per eV and atom, smeared by 0.1 eV, against the energy in eV from the Fermi level. An orbital's share counts only what lies in the atoms' spheres. Energies with no states are left out. Columns: total, O p, Ti d, Mn d, Se p, Se d, up, down.
-7.8: 0.01 0.01 0.00 0.00 0.00 0.00 0.01 0.00
-7.6: 0.17 0.09 0.02 0.00 0.00 0.00 0.11 0.06
-7.4: 0.19 0.10 0.02 0.00 0.00 0.00 0.10 0.10
-7.2: 0.22 0.12 0.02 0.00 0.00 0.00 0.15 0.07
-7.0: 0.42 0.21 0.04 0.01 0.01 0.00 0.30 0.12
-6.8: 0.61 0.30 0.06 0.03 0.01 0.00 0.34 0.26
-6.6: 0.40 0.19 0.04 0.02 0.01 0.00 0.18 0.21
-6.4: 0.56 0.25 0.05 0.04 0.03 0.00 0.32 0.24
-6.2: 0.58 0.23 0.04 0.04 0.06 0.00 0.35 0.23
-6.0: 0.62 0.21 0.04 0.04 0.10 0.00 0.36 0.26
-5.8: 0.72 0.24 0.04 0.04 0.12 0.00 0.38 0.34
-5.6: 0.80 0.29 0.05 0.05 0.11 0.00 0.36 0.44
-5.4: 0.70 0.22 0.03 0.06 0.12 0.00 0.33 0.37
-5.2: 0.72 0.20 0.03 0.07 0.14 0.00 0.41 0.32
-5.0: 0.66 0.18 0.02 0.08 0.12 0.00 0.35 0.31
-4.8: 0.70 0.15 0.02 0.13 0.14 0.00 0.44 0.26
-4.6: 0.84 0.17 0.01 0.18 0.17 0.00 0.55 0.29
-4.4: 0.80 0.14 0.01 0.21 0.16 0.00 0.53 0.27
-4.2: 0.98 0.14 0.02 0.29 0.20 0.00 0.65 0.33
-4.0: 0.94 0.12 0.01 0.29 0.20 0.00 0.60 0.34
-3.8: 0.81 0.07 0.01 0.27 0.18 0.00 0.50 0.31
-3.6: 1.00 0.06 0.01 0.47 0.18 0.00 0.71 0.29
-3.4: 1.19 0.06 0.01 0.55 0.22 0.00 0.80 0.39
-3.2: 0.84 0.04 0.01 0.33 0.18 0.00 0.53 0.31
-3.0: 0.86 0.05 0.01 0.31 0.20 0.00 0.54 0.32
-2.8: 0.81 0.04 0.02 0.23 0.23 0.00 0.42 0.40
-2.6: 0.83 0.04 0.02 0.22 0.25 0.00 0.43 0.40
-2.4: 0.80 0.04 0.02 0.20 0.25 0.00 0.44 0.36
-2.2: 0.77 0.04 0.02 0.18 0.24 0.00 0.42 0.35
-2.0: 0.67 0.03 0.01 0.15 0.22 0.00 0.39 0.28
-1.8: 0.57 0.02 0.01 0.11 0.21 0.00 0.32 0.25
-1.6: 0.50 0.02 0.01 0.10 0.19 0.00 0.32 0.19
-1.4: 0.42 0.01 0.01 0.07 0.16 0.00 0.28 0.14
-1.2: 0.35 0.01 0.01 0.06 0.14 0.00 0.28 0.06
-1.0: 0.36 0.01 0.01 0.07 0.14 0.00 0.26 0.10
-0.8: 0.31 0.01 0.01 0.08 0.11 0.00 0.28 0.03
-0.6: 0.23 0.01 0.00 0.04 0.10 0.00 0.17 0.06
-0.4: 0.17 0.00 0.00 0.04 0.06 0.00 0.16 0.01
-0.2: 0.14 0.00 0.00 0.03 0.05 0.00 0.10 0.03
0.0: 0.16 0.00 0.01 0.03 0.06 0.00 0.12 0.04
0.2: 0.19 0.00 0.02 0.04 0.07 0.00 0.18 0.02
0.4: 0.19 0.01 0.06 0.03 0.04 0.00 0.12 0.06
0.6: 0.25 0.01 0.12 0.03 0.03 0.00 0.10 0.15
0.8: 0.51 0.02 0.24 0.06 0.06 0.00 0.25 0.26
1.0: 0.59 0.02 0.26 0.09 0.06 0.01 0.23 0.36
1.2: 0.78 0.03 0.31 0.13 0.10 0.01 0.28 0.50
1.4: 0.83 0.04 0.32 0.16 0.10 0.01 0.33 0.50
1.6: 0.88 0.04 0.30 0.20 0.11 0.01 0.37 0.52
1.8: 1.09 0.04 0.30 0.36 0.11 0.01 0.38 0.71
2.0: 1.03 0.03 0.20 0.45 0.10 0.01 0.26 0.76
2.2: 0.88 0.03 0.16 0.44 0.06 0.01 0.16 0.72
2.4: 0.83 0.02 0.11 0.44 0.06 0.01 0.11 0.72
2.6: 0.95 0.04 0.17 0.42 0.09 0.01 0.29 0.67
2.8: 0.86 0.04 0.16 0.39 0.08 0.01 0.21 0.65
3.0: 0.75 0.03 0.14 0.33 0.09 0.01 0.18 0.57
3.2: 0.51 0.02 0.09 0.22 0.07 0.01 0.06 0.45
3.4: 0.59 0.03 0.14 0.20 0.07 0.01 0.11 0.47
3.6: 0.61 0.05 0.17 0.16 0.07 0.01 0.23 0.38
3.8: 0.42 0.04 0.14 0.09 0.04 0.01 0.19 0.23
4.0: 0.39 0.05 0.15 0.05 0.03 0.01 0.17 0.22
4.2: 0.23 0.02 0.06 0.03 0.02 0.01 0.09 0.14
4.4: 0.27 0.02 0.06 0.04 0.02 0.01 0.11 0.16
4.6: 0.16 0.01 0.01 0.01 0.02 0.01 0.11 0.05
4.8: 0.16 0.01 0.00 0.00 0.02 0.01 0.12 0.04
5.0: 0.23 0.01 0.00 0.01 0.02 0.01 0.14 0.09
5.2: 0.26 0.01 0.01 0.01 0.03 0.02 0.18 0.08
5.4: 0.30 0.01 0.01 0.01 0.03 0.02 0.20 0.11
5.6: 0.34 0.01 0.01 0.01 0.03 0.02 0.20 0.14
5.8: 0.34 0.01 0.01 0.01 0.03 0.02 0.20 0.14
6.0: 0.42 0.01 0.01 0.02 0.04 0.03 0.21 0.20
6.2: 0.43 0.01 0.01 0.02 0.04 0.03 0.24 0.19
6.4: 0.46 0.01 0.01 0.02 0.04 0.04 0.23 0.22
6.6: 0.49 0.01 0.01 0.02 0.04 0.04 0.24 0.25
6.8: 0.50 0.01 0.01 0.02 0.04 0.04 0.23 0.27
7.0: 0.50 0.01 0.01 0.02 0.04 0.05 0.24 0.26
7.2: 0.50 0.01 0.01 0.02 0.04 0.05 0.24 0.27
7.4: 0.49 0.01 0.01 0.02 0.04 0.05 0.23 0.26
7.6: 0.54 0.01 0.01 0.02 0.04 0.06 0.25 0.28
7.8: 0.54 0.01 0.01 0.02 0.04 0.06 0.27 0.27

S26, an ordered state, has 18 atoms in the cell that was calculated.
Relaxed:
P21/m; a 7.442, b 3.726, c 12.496, α 90.0, β 102.2, γ 90.0
Ti 2e 0.665 0.750 0.032
Mn 2e 0.165 0.250 0.210
Mn 2e 0.683 0.250 0.269
Se 2e 0.095 0.250 0.784
Se 2e 0.304 0.250 0.427
Se 2e 0.560 0.250 0.732
Se 2e 0.159 0.750 0.510
O 2e 0.404 0.750 0.943
O 2e 0.194 0.250 0.058
Ti has 5 Se/O at 1.68–2.60 Å; Mn has 5 or 6 Se/O at 1.96–2.77 Å (uncounted ones from 2.60); Se–Se contacts of 2.49 Å.
By those neighbours, the Ti polyhedra share corners and edges with one another and form chains; the Mn polyhedra share corners and edges with one another and form sheets. All the bonds between cations and anions together form sheets.
Volume 18.82 Å³/atom. Energy +40.2 meV/atom above DFT's lowest, where the learned potential had +14.4 above its own lowest of these.
On the final k-mesh, 9×5×3, the largest force is 0.037 eV/Å.
It is a metal, with 0.122 states per eV and atom at the Fermi level (0.073 up and 0.049 down), whose weight in the atoms' spheres is 61% Se p, 24% Mn d, 5% Ti d and 5% Se s.
The net moment's size is 19.74 μB for the 18 atoms, with Ti 0.12, Mn 4.25 to 4.27 and Se 0.03 to 0.06 in the atoms' spheres.
The relaxation and the bands in r²SCAN+rVV10 took 5826 s on 16 CPU cores (AMD EPYC).

S27, an ordered state, has 18 atoms in the cell that was calculated.
Relaxed:
P21; a 5.290, b 5.261, c 12.677, α 90.0, β 97.8, γ 90.0
Ti 2a 0.249 0.032 0.000
Mn 2a 0.795 0.032 0.143
Mn 2a 0.299 0.535 0.147
Se 2a 0.660 0.126 0.592
Se 2a 0.269 0.305 0.538
Se 2a 0.817 0.530 0.207
Se 2a 0.313 0.038 0.206
O 2a 0.426 0.357 0.000
O 2a 0.925 0.208 0.999
Ti has 6 Se/O at 1.94–2.60 Å; Mn has 6 Se/O at 2.22–2.77 Å; Se–Se contacts of 2.29–2.43 Å.
By those neighbours, the Ti polyhedra share corners with one another and form sheets; the Mn polyhedra share corners and edges with one another and form sheets. All the bonds between cations and anions together form isolated groups and sheets.
Volume 19.42 Å³/atom. Energy +43.5 meV/atom above DFT's lowest, where the learned potential had +14.4 above its own lowest of these.
On the final k-mesh, 5×5×2, the largest force is 0.018 eV/Å.
The gap is 0.00 eV, and the smallest direct one 0.56 eV.
The valence top lies at C_2 in the up spin, and is, by the weights at the k-mesh's own edge, 64% Se p and 34% Mn d, 2-fold degenerate or nearly so. Its inverse masses along x, y and z, as a mean over those bands, are 3.02, 3.02 and 0.10 per electron mass.
The conduction bottom lies at B in the down spin, and is, by the weights at the k-mesh's own edge, 67% Ti d, 22% Mn d and 9% Se p. Its inverse masses along x, y and z are -0.07, 0.62 and -0.04 per electron mass.
The net moment's size is 19.99 μB for the 18 atoms, with O 0.07, Ti 0.11, Mn 4.33 and Se 0.01 to 0.06 in the atoms' spheres.
The relaxation and the bands in r²SCAN+rVV10 took 2810 s on 16 CPU cores (Intel(R) Xeon(R) Processor).

S3, an ordered state, has 54 atoms in the cell that was calculated.
Its relaxation, from the learned potential's structure, with the volume in Å³/atom, the pressure in GPa, the largest force in eV/Å and the energy in meV/atom above the last step's:
18.640 +0.41 0.250 +1.21
19.015 -0.79 0.392 +2.93
18.730 +0.01 0.094 +0.20
18.633 +0.18 0.117 +0.25
18.696 +0.05 0.069 +0.06
18.659 +0.15 0.059 +0.04
18.683 +0.10 0.007 0.00
Relaxed:
P21; a 7.082, b 5.188, c 27.501, α 90.0, β 93.2, γ 90.0
Ti 2a 0.217 0.473 0.799
Ti 2a 0.549 0.474 0.137
Ti 2a 0.128 0.986 0.529
Mn 2a 0.883 0.606 0.869
Mn 2a 0.911 0.504 0.663
Mn 2a 0.215 0.607 0.206
Mn 2a 0.251 0.487 0.000
Mn 2a 0.419 0.980 0.662
Mn 2a 0.636 0.972 0.512
Se 2a 0.510 0.690 0.946
Se 2a 0.647 0.308 0.714
Se 2a 0.678 0.314 0.923
Se 2a 0.465 0.667 0.736
Se 2a 0.840 0.696 0.284
Se 2a 0.979 0.312 0.051
Se 2a 0.010 0.321 0.261
Se 2a 0.675 0.789 0.605
Se 2a 0.799 0.669 0.075
Se 2a 0.825 0.181 0.392
Se 2a 0.889 0.140 0.597
Se 2a 0.636 0.813 0.413
O 2a 0.020 0.878 0.183
O 2a 0.397 0.241 0.821
O 2a 0.347 0.855 0.508
O 2a 0.312 0.376 0.155
O 2a 0.915 0.803 0.504
O 2a 0.729 0.241 0.159
Ti has 5 Se/O at 1.81–2.74 Å (uncounted ones from 2.81); Mn has 4 or 6 Se/O at 2.01–2.98 Å (uncounted ones from 2.98); Se–Se contacts of 2.36–2.41 Å.
By those neighbours, the Ti polyhedra share corners with one another and form chains; the Mn polyhedra share corners with one another and form a three-dimensional network. All the bonds between cations and anions together form a three-dimensional network.

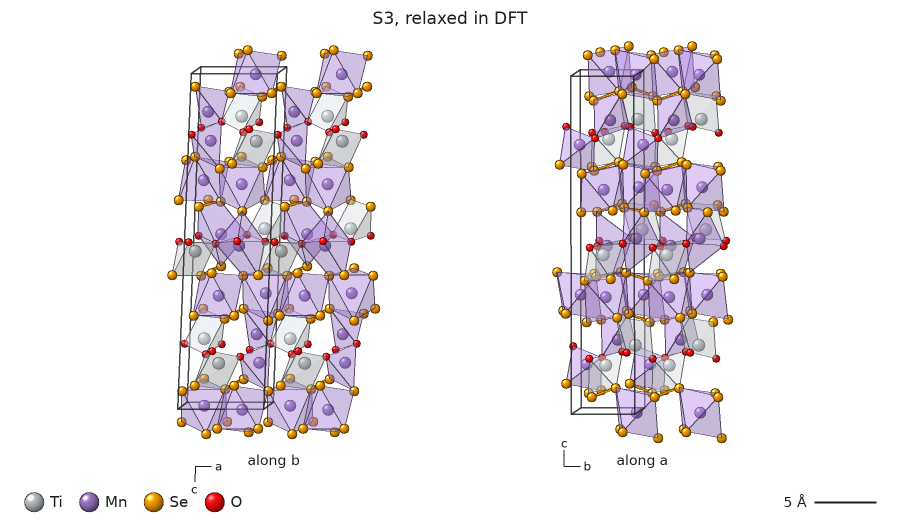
S3, relaxed in DFT, seen along b (left) and along a (right), with its conventional cell outlined. Polyhedra are drawn round Ti and Mn.

Volume 18.68 Å³/atom. Energy +34.5 meV/atom above DFT's lowest, where the learned potential had +1.1 above its own lowest of these.
On the final k-mesh, 5×4×1, the largest force is 0.049 eV/Å.
The gap is 0.35 eV, and the smallest direct one 0.58 eV.
The valence top lies at k = (0.200, 0.000, 0.000) in the calculated cell's axes in the up spin, and is, by the weights at the k-mesh's own edge, 53% Se p, 35% Mn d and 8% Ti d. Its inverse masses along x, y and z are 1.81, 0.13 and -0.20 per electron mass.
The conduction bottom lies at k = (0.000, 0.500, 0.000) in the calculated cell's axes in the down spin, and is, by the weights at the k-mesh's own edge, 34% Se p, 31% Ti d, 25% Mn d, 5% Se s and 4% Se d. Its inverse masses along x, y and z are 1.20, 1.84 and 0.35 per electron mass.
The net moment's size is 60.00 μB for the 54 atoms, with O 0.01 to 0.07, Ti 0.13 to 0.17, Mn 4.23 to 4.33 and Se 0.05 to 0.07 in the atoms' spheres.
The relaxation and the bands in r²SCAN+rVV10 took 24243 s on 16 CPU cores (AMD EPYC).
The density of states per eV and atom, smeared by 0.1 eV, against the energy in eV from the valence top. An orbital's share counts only what lies in the atoms' spheres. Energies with no states are left out. Columns: total, O p, Ti d, Mn d, Se p, up, down.
-7.2: 0.01 0.00 0.00 0.00 0.00 0.01 0.00
-7.0: 0.11 0.04 0.01 0.01 0.01 0.11 0.00
-6.8: 0.27 0.10 0.01 0.02 0.03 0.24 0.03
-6.6: 0.51 0.19 0.03 0.03 0.05 0.37 0.14
-6.4: 0.84 0.29 0.06 0.05 0.11 0.55 0.29
-6.2: 1.15 0.41 0.10 0.06 0.15 0.63 0.52
-6.0: 0.98 0.31 0.08 0.05 0.16 0.50 0.47
-5.8: 0.86 0.24 0.05 0.05 0.17 0.40 0.47
-5.6: 0.91 0.28 0.05 0.06 0.16 0.40 0.50
-5.4: 0.84 0.23 0.03 0.07 0.17 0.42 0.42
-5.2: 0.70 0.17 0.02 0.08 0.14 0.39 0.31
-5.0: 0.74 0.17 0.02 0.10 0.15 0.44 0.30
-4.8: 0.84 0.19 0.02 0.13 0.17 0.49 0.35
-4.6: 0.89 0.20 0.02 0.16 0.18 0.52 0.37
-4.4: 0.81 0.19 0.02 0.15 0.16 0.45 0.36
-4.2: 0.76 0.16 0.02 0.16 0.15 0.44 0.32
-4.0: 0.79 0.12 0.02 0.19 0.18 0.46 0.33
-3.8: 0.92 0.11 0.01 0.30 0.19 0.57 0.35
-3.6: 1.28 0.10 0.01 0.61 0.21 0.90 0.39
-3.4: 1.26 0.08 0.01 0.63 0.21 0.90 0.36
-3.2: 0.89 0.06 0.01 0.40 0.18 0.63 0.26
-3.0: 0.74 0.05 0.01 0.31 0.16 0.56 0.18
-2.8: 0.68 0.05 0.01 0.21 0.18 0.42 0.26
-2.6: 0.72 0.05 0.02 0.19 0.21 0.43 0.29
-2.4: 0.60 0.04 0.01 0.15 0.18 0.36 0.24
-2.2: 0.64 0.05 0.02 0.15 0.20 0.34 0.30
-2.0: 0.59 0.05 0.02 0.15 0.18 0.35 0.24
-1.8: 0.57 0.04 0.01 0.15 0.17 0.36 0.21
-1.6: 0.53 0.03 0.01 0.11 0.19 0.28 0.25
-1.4: 0.42 0.03 0.01 0.09 0.15 0.25 0.17
-1.2: 0.34 0.01 0.01 0.07 0.13 0.22 0.12
-1.0: 0.30 0.01 0.01 0.07 0.12 0.24 0.06
-0.8: 0.16 0.01 0.00 0.04 0.06 0.15 0.00
-0.6: 0.21 0.01 0.01 0.05 0.08 0.21 0.00
-0.4: 0.23 0.01 0.01 0.06 0.09 0.23 0.00
-0.2: 0.15 0.00 0.01 0.04 0.06 0.15 0.00
0.0: 0.08 0.00 0.00 0.02 0.03 0.08 0.00
0.2: 0.01 0.00 0.00 0.00 0.00 0.00 0.00
0.4: 0.08 0.00 0.03 0.01 0.01 0.02 0.06
0.6: 0.42 0.01 0.17 0.04 0.06 0.13 0.28
0.8: 0.60 0.02 0.23 0.07 0.10 0.23 0.38
1.0: 0.62 0.02 0.22 0.08 0.10 0.25 0.37
1.2: 0.65 0.02 0.24 0.10 0.09 0.24 0.41
1.4: 0.77 0.03 0.29 0.13 0.10 0.32 0.46
1.6: 0.85 0.04 0.28 0.19 0.10 0.37 0.48
1.8: 0.94 0.04 0.24 0.28 0.11 0.37 0.57
2.0: 1.10 0.04 0.23 0.40 0.14 0.39 0.70
2.2: 1.03 0.04 0.21 0.42 0.12 0.32 0.71
2.4: 0.85 0.03 0.16 0.40 0.07 0.14 0.71
2.6: 0.86 0.03 0.16 0.42 0.06 0.13 0.73
2.8: 0.93 0.03 0.19 0.42 0.08 0.20 0.72
3.0: 0.86 0.03 0.17 0.36 0.09 0.21 0.65
3.2: 0.71 0.03 0.12 0.32 0.08 0.13 0.57

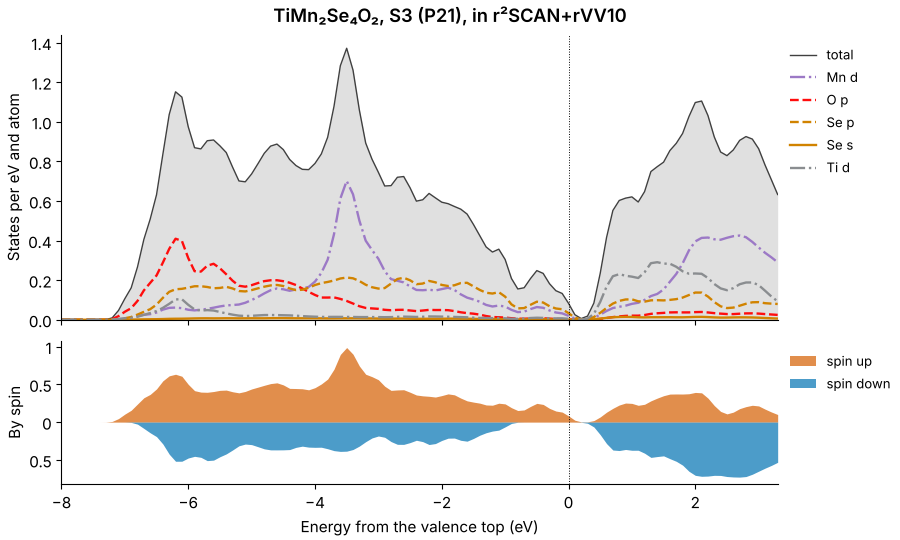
Density of states of S3, smeared by 0.1 eV. The gap on the k-mesh is 0.35 eV. The valence top has most weight on Se p, and the conduction bottom on Se p. No bands along a path were calculated for this cell of 54 atoms.

S9, an ordered state, has 36 atoms in the cell that was calculated.
Its relaxation, from the learned potential's structure, with the volume in Å³/atom, the pressure in GPa, the largest force in eV/Å and the energy in meV/atom above the last step's:
19.076 +0.19 0.351 +2.47
18.696 +1.18 0.366 +3.48
19.001 +0.10 0.115 +0.27
18.965 +0.17 0.065 +0.23
18.990 +0.06 0.022 0.00
18.990 +0.10 0.132 +2.20
18.990 +0.06 0.017 0.00
19.372 -0.83 0.049 +1.26
18.983 +0.09 0.015 0.00
The relaxation didn't finish. Its last structure:
P-1; a 5.288, b 10.336, c 13.191, α 107.2, β 93.8, γ 94.5
Ti 2i 0.140 0.248 0.206
Ti 2i 0.344 0.729 0.711
Mn 2i 0.226 0.540 0.902
Mn 2i 0.483 0.924 0.111
Mn 2i 0.047 0.149 0.449
Mn 2i 0.634 0.425 0.609
Se 2i 0.847 0.062 0.047
Se 2i 0.008 0.116 0.644
Se 2i 0.662 0.701 0.971
Se 2i 0.450 0.130 0.704
Se 2i 0.109 0.465 0.569
Se 2i 0.035 0.675 0.081
Se 2i 0.551 0.203 0.458
Se 2i 0.455 0.629 0.218
O 2i 0.147 0.654 0.805
O 2i 0.566 0.866 0.804
O 2i 0.969 0.190 0.304
O 2i 0.376 0.380 0.297
Ti has 5 or 6 Se/O at 1.84–2.78 Å; Mn has 5 or 6 Se/O at 2.03–3.16 Å (uncounted ones from 3.22); Ti–Ti contacts of 2.84–2.85 Å; Se–Se contacts of 2.32–2.45 Å.
By those neighbours, the Ti polyhedra share edges with one another and form chains; the Mn polyhedra share corners and edges with one another and form a three-dimensional network. All the bonds between cations and anions together form a three-dimensional network.

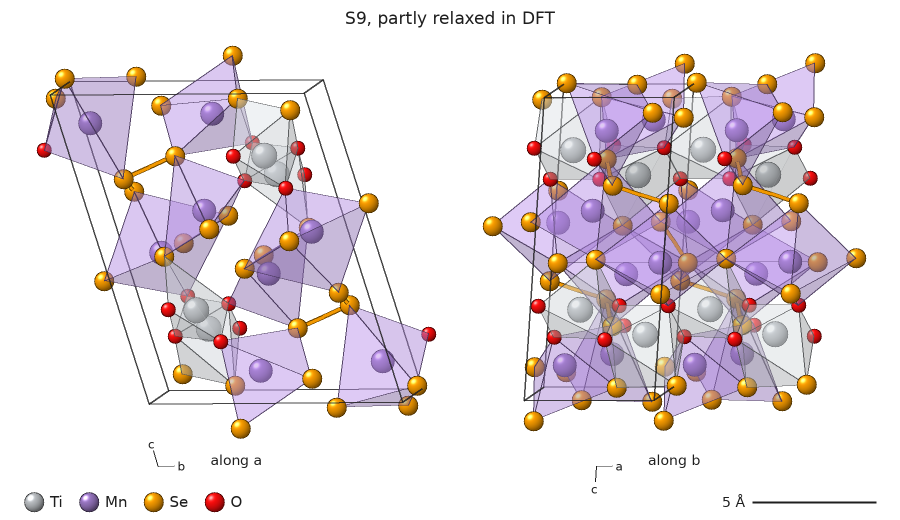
S9, partly relaxed in DFT, seen along a (left) and along b (right), with its conventional cell outlined. Polyhedra are drawn round Ti and Mn.

Volume 18.98 Å³/atom. Energy +34.8 meV/atom above DFT's lowest, where the learned potential had +6.9 above its own lowest of these.
On the final k-mesh, 5×3×2, the largest force is 0.139 eV/Å.
The gap is 0.30 eV, and the smallest direct one 0.46 eV.
The valence top lies at k = (0.400, 0.000, 0.000) in the calculated cell's axes in the up spin, and is, by the weights at the k-mesh's own edge, 64% Se p, 25% Mn d and 5% Ti d. Its inverse masses along x, y and z are 0.55, 0.31 and 1.77 per electron mass.
The conduction bottom lies at k = (-0.400, 0.333, 0.500) in the calculated cell's axes in the down spin, and is, by the weights at the k-mesh's own edge, 40% Se p, 25% Mn d, 24% Ti d, 4% Se s and 3% Se d. Its inverse masses along x, y and z are -0.01, 0.32 and 0.15 per electron mass.
The net moment's size is 40.00 μB for the 36 atoms, with Ti 0.14 to 0.16, Mn 4.25 to 4.30 and Se 0.04 to 0.08 in the atoms' spheres.
The relaxation and the bands in r²SCAN+rVV10 took 8009 s on 16 CPU cores (AMD EPYC), not counting earlier runs of it.
The density of states per eV and atom, smeared by 0.1 eV, against the energy in eV from the valence top. An orbital's share counts only what lies in the atoms' spheres. Energies with no states are left out. Columns: total, O p, Ti d, Mn d, Se p, up, down.
-7.6: 0.08 0.04 0.01 0.00 0.00 0.08 0.00
-7.4: 0.25 0.12 0.02 0.01 0.01 0.21 0.03
-7.2: 0.36 0.17 0.04 0.01 0.01 0.16 0.21
-7.0: 0.33 0.15 0.03 0.01 0.02 0.16 0.17
-6.8: 0.37 0.15 0.03 0.01 0.03 0.22 0.14
-6.6: 0.58 0.23 0.05 0.02 0.06 0.36 0.22
-6.4: 0.74 0.28 0.06 0.03 0.09 0.42 0.32
-6.2: 0.81 0.30 0.06 0.04 0.11 0.40 0.41
-6.0: 0.80 0.26 0.05 0.04 0.13 0.44 0.35
-5.8: 0.87 0.27 0.05 0.05 0.15 0.45 0.42
-5.6: 0.77 0.21 0.03 0.06 0.16 0.40 0.37
-5.4: 0.75 0.20 0.03 0.07 0.15 0.42 0.34
-5.2: 0.69 0.18 0.02 0.07 0.14 0.38 0.31
-5.0: 0.78 0.18 0.02 0.09 0.17 0.42 0.37
-4.8: 0.78 0.18 0.02 0.12 0.17 0.44 0.34
-4.6: 0.74 0.15 0.01 0.15 0.16 0.43 0.31
-4.4: 0.88 0.17 0.01 0.21 0.18 0.51 0.37
-4.2: 0.84 0.15 0.01 0.24 0.16 0.53 0.31
-4.0: 0.90 0.13 0.01 0.32 0.16 0.61 0.29
-3.8: 0.99 0.10 0.01 0.43 0.16 0.73 0.26
-3.6: 0.98 0.07 0.01 0.49 0.15 0.78 0.20
-3.4: 1.02 0.07 0.01 0.55 0.14 0.83 0.19
-3.2: 0.99 0.07 0.01 0.49 0.16 0.75 0.23
-3.0: 0.84 0.06 0.01 0.32 0.19 0.53 0.31
-2.8: 0.74 0.05 0.01 0.22 0.20 0.40 0.33
-2.6: 0.72 0.04 0.01 0.16 0.23 0.35 0.37
-2.4: 0.70 0.03 0.01 0.13 0.24 0.33 0.37
-2.2: 0.64 0.03 0.01 0.10 0.24 0.31 0.33
-2.0: 0.61 0.02 0.01 0.09 0.24 0.31 0.30
-1.8: 0.55 0.02 0.01 0.10 0.21 0.30 0.25
-1.6: 0.50 0.02 0.01 0.08 0.19 0.24 0.25
-1.4: 0.37 0.01 0.01 0.08 0.14 0.26 0.11
-1.2: 0.35 0.01 0.01 0.08 0.13 0.29 0.06
-1.0: 0.27 0.01 0.01 0.06 0.10 0.24 0.03
-0.8: 0.24 0.01 0.01 0.06 0.09 0.22 0.02
-0.6: 0.19 0.01 0.01 0.05 0.07 0.19 0.00
-0.4: 0.18 0.00 0.01 0.04 0.07 0.18 0.00
-0.2: 0.10 0.00 0.00 0.02 0.04 0.10 0.00
0.0: 0.03 0.00 0.00 0.01 0.01 0.03 0.00
0.2: 0.02 0.00 0.01 0.00 0.01 0.00 0.02
0.4: 0.25 0.01 0.13 0.02 0.03 0.10 0.15
0.6: 0.52 0.02 0.27 0.04 0.05 0.21 0.32
0.8: 0.60 0.03 0.25 0.06 0.08 0.23 0.37
1.0: 0.71 0.03 0.24 0.09 0.12 0.28 0.42
1.2: 0.87 0.04 0.33 0.11 0.13 0.40 0.47
1.4: 0.82 0.04 0.32 0.14 0.11 0.37 0.44
1.6: 0.98 0.05 0.35 0.23 0.10 0.40 0.58
1.8: 1.00 0.05 0.28 0.32 0.10 0.33 0.67
2.0: 0.96 0.03 0.13 0.45 0.10 0.19 0.76
2.2: 1.01 0.02 0.09 0.54 0.11 0.19 0.83
2.4: 0.87 0.02 0.08 0.49 0.08 0.10 0.76
2.6: 0.86 0.03 0.11 0.45 0.08 0.15 0.70
2.8: 0.75 0.02 0.10 0.37 0.07 0.14 0.60
3.0: 0.63 0.02 0.10 0.28 0.07 0.16 0.47
3.2: 0.62 0.02 0.12 0.23 0.07 0.18 0.44

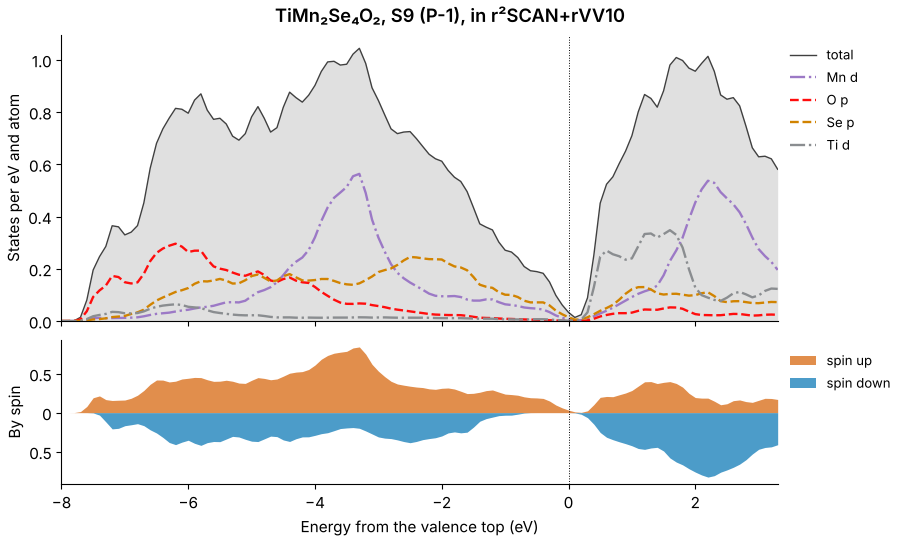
Density of states of S9, smeared by 0.1 eV. The gap on the k-mesh is 0.30 eV. The valence top has most weight on Se p, and the conduction bottom on Se p. No bands along a path were calculated for this cell of 36 atoms.
